# The electronic structure of Mn2Si3S9O, state by state

The nominal charges in Mn2Si3S9O are Mn +4, Si +4, S -2 and O -2. A search with a learned interatomic potential found its low states, of which a few were chosen to stand for the rest. The states were relaxed in DFT (VASP 6.6.1, r²SCAN+rVV10, PAW, a cutoff of 600 eV, no spin-orbit coupling and no U), keeping their symmetry. They were picked by the potential's energies, as the lowest states of the close polymorphs and of some unlike ones, with samples of the orderings, so some low states are left out. The relaxations used a coarser k-mesh than the final energies and bands. Spins started parallel, so other magnetic orders weren't tried here. A structure is given by its space group, its conventional cell in Å and degrees, and one atom of each site, with its Wyckoff position and fractional coordinates. Wave vectors and meshes refer to the primitive cell that was calculated, which isn't always the one printed. An atom's neighbours are those within 1.2 times the distance of its nearest, with each distance scaled by the two atoms' covalent radii, and any within the sum of those radii.

F1-1, one ordering of polymorph F1, has 15 atoms in the cell that was calculated.
Its relaxation, from the learned potential's structure, with the volume in Å³/atom, the pressure in GPa, the largest force in eV/Å and the energy in meV/atom above the last step's:
22.827 +0.27 0.183 +0.91
23.285 -0.12 0.190 +1.67
22.779 +0.02 0.030 +0.03
22.729 +0.10 0.017 0.00
Relaxed:
P1; a 6.771, b 7.019, c 8.089, α 102.1, β 96.9, γ 111.6
Mn 0.679 0.921 0.824
Mn 0.163 0.582 0.808
Si 0.267 0.858 0.521
Si 0.506 0.040 0.235
Si 0.195 0.110 0.929
S 0.917 0.712 0.433
S 0.428 0.285 0.166
S 0.980 0.804 0.921
S 0.400 0.140 0.740
S 0.844 0.195 0.370
S 0.502 0.785 0.046
S 0.388 0.642 0.585
S 0.986 0.267 0.897
S 0.829 0.454 0.537
O 0.353 0.952 0.365
Mn has 4 or 5 S at 2.40–2.68 Å; Si has 4 S/O at 1.61–2.18 Å; S–S contacts of 2.07–2.08 Å.
By those neighbours, the Mn polyhedra share corners and edges with one another and form sheets; the Si polyhedra share corners with one another and form chains. All the bonds between cations and anions together form a three-dimensional network.

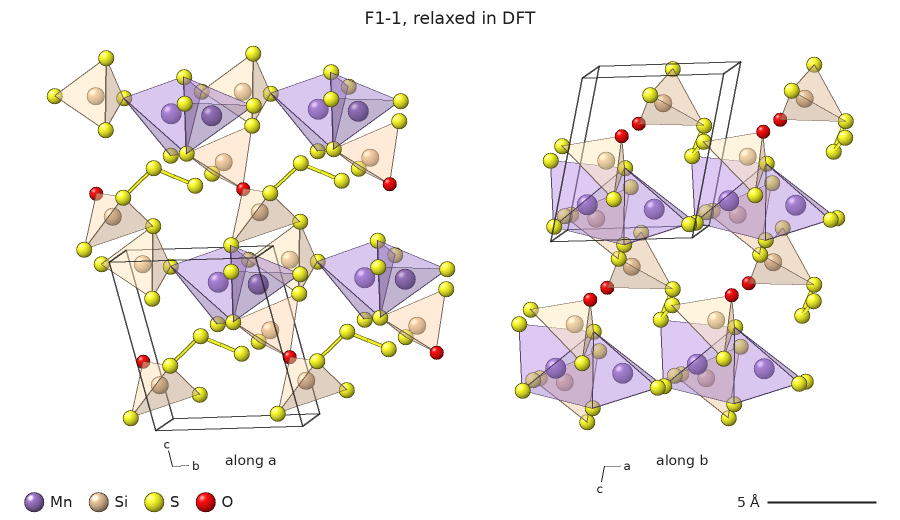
F1-1, relaxed in DFT, seen along a (left) and along b (right), with its conventional cell outlined. Polyhedra are drawn round Mn and Si.

Volume 22.73 Å³/atom. Energy +14.1 meV/atom above DFT's lowest, where the learned potential had 0.0 above its own lowest of these.
On the final k-mesh, 4×4×3, the largest force is 0.017 eV/Å.
The gap is 1.58 eV, and the smallest direct one 1.89 eV.
The valence top lies at 0.5 of the way from Γ to T_2 in the up spin, and is 55% Mn d and 41% S p. Its inverse masses along x, y and z are 0.78, 0.88 and 1.08 per electron mass.
The conduction bottom lies at Y in the down spin, and is 47% Mn d, 35% S p and 12% S s. Its inverse masses along x, y and z are 0.25, 1.35 and 0.26 per electron mass.
The net moment's size is 10.00 μB for the 15 atoms, with Mn 4.25 to 4.28 in the atoms' spheres.
The relaxation and the bands in r²SCAN+rVV10 took 1741 s on 16 CPU cores (Intel(R) Xeon(R) Processor).
The bands nearest the valence top, in eV from it, for the up spin:
Γ: -1.75 -1.56 -1.53 -1.24 -1.17 -0.69 -0.34 -0.14 1.78 3.08 3.13 3.47 3.64 3.90 4.02 4.50
X: -1.79 -1.73 -1.57 -1.32 -1.19 -1.02 -0.69 -0.36 1.94 2.84 3.37 3.42 4.11 4.24 4.34 4.39
Y: -1.91 -1.70 -1.44 -1.31 -1.06 -0.80 -0.57 -0.21 1.81 2.91 3.28 3.64 3.76 4.14 4.21 4.38
Z: -2.09 -1.76 -1.57 -1.49 -1.10 -0.96 -0.79 -0.20 2.40 2.81 3.28 3.66 4.05 4.17 4.36 4.51
R_2: -1.96 -1.79 -1.56 -1.27 -1.23 -1.02 -0.89 -0.49 2.43 2.74 3.39 3.53 3.99 4.16 4.52 4.62
T_2: -2.00 -1.74 -1.67 -1.53 -1.09 -0.98 -0.80 0.01 2.44 2.96 3.36 3.44 3.86 4.16 4.26 4.92
U_2: -2.07 -1.65 -1.51 -1.44 -1.30 -0.85 -0.82 -0.22 2.42 2.73 3.24 3.36 4.08 4.22 4.40 4.76
V_2: -1.85 -1.71 -1.53 -1.33 -1.26 -1.02 -0.41 -0.29 1.82 2.94 3.36 3.57 3.79 4.23 4.34 4.56
0.25 of the way from Γ to X: -1.78 -1.64 -1.53 -1.23 -1.16 -0.74 -0.39 -0.18 1.81 3.05 3.24 3.48 3.61 3.99 4.10 4.52
0.5 of the way from Γ to X: -1.82 -1.67 -1.57 -1.27 -1.14 -0.87 -0.51 -0.26 1.86 2.96 3.34 3.53 3.69 4.14 4.25 4.54
0.75 of the way from Γ to X: -1.80 -1.71 -1.48 -1.39 -1.16 -0.98 -0.64 -0.33 1.92 2.87 3.36 3.48 3.93 4.22 4.34 4.48
0.25 of the way from Y to Γ: -1.89 -1.70 -1.44 -1.31 -1.09 -0.76 -0.54 -0.21 1.81 2.93 3.31 3.58 3.71 4.10 4.17 4.46
0.5 of the way from Y to Γ: -1.82 -1.66 -1.45 -1.30 -1.13 -0.72 -0.44 -0.20 1.80 2.99 3.35 3.44 3.62 4.02 4.15 4.54
0.75 of the way from Y to Γ: -1.76 -1.60 -1.50 -1.26 -1.15 -0.70 -0.36 -0.17 1.79 3.05 3.22 3.45 3.61 3.93 4.08 4.52
0.25 of the way from Γ to Z: -1.74 -1.64 -1.53 -1.27 -1.19 -0.71 -0.54 -0.06 1.88 3.01 3.29 3.48 3.72 3.89 4.14 4.44
0.5 of the way from Γ to Z: -1.78 -1.73 -1.58 -1.35 -1.20 -0.81 -0.70 -0.07 2.09 2.95 3.35 3.60 3.85 4.02 4.26 4.46
0.75 of the way from Γ to Z: -1.97 -1.76 -1.57 -1.45 -1.15 -0.92 -0.76 -0.16 2.30 2.87 3.30 3.65 4.02 4.16 4.37 4.43
0.25 of the way from R_2 to Γ: -1.89 -1.75 -1.56 -1.39 -1.22 -0.97 -0.82 -0.43 2.36 2.77 3.37 3.49 3.87 4.12 4.56 4.64
0.5 of the way from R_2 to Γ: -1.83 -1.75 -1.57 -1.31 -1.23 -0.83 -0.74 -0.27 2.14 2.84 3.37 3.51 3.66 4.07 4.52 4.66
0.75 of the way from R_2 to Γ: -1.77 -1.65 -1.53 -1.26 -1.18 -0.71 -0.55 -0.13 1.89 2.99 3.29 3.49 3.57 3.93 4.27 4.56
0.25 of the way from Γ to T_2: -1.78 -1.59 -1.53 -1.26 -1.21 -0.73 -0.53 -0.03 1.87 3.02 3.26 3.49 3.67 3.86 4.20 4.48
0.5 of the way from Γ to T_2: -1.89 -1.65 -1.54 -1.41 -1.21 -0.82 -0.70 0.03 2.09 2.97 3.35 3.52 3.80 3.94 4.31 4.56
0.75 of the way from Γ to T_2: -1.99 -1.71 -1.61 -1.52 -1.14 -0.93 -0.77 0.03 2.33 2.95 3.35 3.49 3.87 4.07 4.26 4.83
0.25 of the way from U_2 to Γ: -1.96 -1.67 -1.50 -1.41 -1.33 -0.90 -0.74 -0.18 2.31 2.76 3.23 3.47 3.97 4.20 4.34 4.78
0.5 of the way from U_2 to Γ: -1.75 -1.73 -1.51 -1.35 -1.24 -0.83 -0.68 -0.12 2.08 2.85 3.25 3.57 3.81 4.07 4.25 4.67
0.75 of the way from U_2 to Γ: -1.77 -1.60 -1.54 -1.29 -1.16 -0.69 -0.53 -0.10 1.87 2.98 3.24 3.48 3.69 3.97 4.12 4.51
0.25 of the way from Γ to V_2: -1.82 -1.57 -1.54 -1.27 -1.15 -0.75 -0.36 -0.16 1.78 3.01 3.25 3.46 3.66 3.96 4.12 4.51
0.5 of the way from Γ to V_2: -1.80 -1.62 -1.58 -1.31 -1.16 -0.88 -0.39 -0.22 1.80 2.94 3.35 3.49 3.71 4.12 4.25 4.61
0.75 of the way from Γ to V_2: -1.84 -1.67 -1.56 -1.34 -1.21 -0.99 -0.40 -0.28 1.81 2.92 3.36 3.56 3.77 4.21 4.36 4.54
The bands nearest the valence top, in eV from it, for the down spin:
Γ: -2.30 -2.15 -2.05 -1.91 -1.75 -1.60 -1.53 -1.27 1.72 2.01 2.16 2.23 2.31 2.55 2.74 2.90
X: -2.39 -2.27 -2.14 -2.02 -1.84 -1.76 -1.48 -1.15 1.68 1.89 2.17 2.21 2.38 2.50 2.68 2.75
Y: -2.39 -2.17 -2.00 -1.88 -1.80 -1.72 -1.55 -1.19 1.62 1.90 2.20 2.29 2.37 2.54 2.63 2.96
Z: -2.37 -2.27 -2.13 -2.09 -1.81 -1.71 -1.64 -1.38 1.95 2.08 2.23 2.27 2.44 2.55 2.84 2.90
R_2: -2.49 -2.31 -2.19 -2.12 -1.94 -1.73 -1.58 -1.32 1.97 2.02 2.16 2.34 2.54 2.56 2.64 2.76
T_2: -2.38 -2.31 -2.07 -2.01 -1.95 -1.82 -1.57 -1.50 2.01 2.18 2.26 2.35 2.46 2.61 2.78 2.93
U_2: -2.43 -2.31 -2.23 -2.07 -1.93 -1.65 -1.56 -1.42 2.03 2.12 2.17 2.28 2.42 2.62 2.71 2.87
V_2: -2.32 -2.29 -2.11 -2.06 -1.84 -1.67 -1.51 -1.29 1.72 1.93 2.12 2.24 2.50 2.50 2.67 2.75
0.25 of the way from Γ to X: -2.31 -2.19 -2.06 -1.92 -1.77 -1.64 -1.53 -1.25 1.72 1.99 2.14 2.26 2.34 2.52 2.74 2.91
0.5 of the way from Γ to X: -2.35 -2.23 -2.11 -2.00 -1.78 -1.68 -1.50 -1.23 1.70 1.95 2.14 2.24 2.38 2.49 2.76 2.85
0.75 of the way from Γ to X: -2.40 -2.25 -2.14 -2.03 -1.82 -1.72 -1.48 -1.18 1.68 1.91 2.16 2.20 2.39 2.49 2.72 2.77
0.25 of the way from Y to Γ: -2.37 -2.17 -2.02 -1.86 -1.81 -1.71 -1.52 -1.22 1.63 1.92 2.19 2.27 2.37 2.54 2.64 2.94
0.5 of the way from Y to Γ: -2.35 -2.16 -2.05 -1.86 -1.81 -1.68 -1.48 -1.27 1.66 1.96 2.18 2.25 2.35 2.55 2.68 2.90
0.75 of the way from Y to Γ: -2.32 -2.15 -2.06 -1.89 -1.76 -1.64 -1.50 -1.28 1.70 2.00 2.17 2.23 2.32 2.55 2.72 2.89
0.25 of the way from Γ to Z: -2.27 -2.19 -2.08 -1.92 -1.80 -1.58 -1.54 -1.31 1.77 2.05 2.16 2.25 2.33 2.54 2.72 2.91
0.5 of the way from Γ to Z: -2.30 -2.24 -2.14 -1.97 -1.84 -1.59 -1.54 -1.40 1.86 2.10 2.17 2.33 2.38 2.50 2.69 2.90
0.75 of the way from Γ to Z: -2.35 -2.28 -2.14 -2.04 -1.83 -1.66 -1.61 -1.40 1.93 2.09 2.22 2.30 2.44 2.52 2.75 2.90
0.25 of the way from R_2 to Γ: -2.46 -2.33 -2.15 -2.08 -1.93 -1.75 -1.56 -1.33 1.98 2.01 2.14 2.34 2.46 2.59 2.63 2.82
0.5 of the way from R_2 to Γ: -2.42 -2.27 -2.12 -2.03 -1.88 -1.72 -1.53 -1.33 1.92 2.05 2.10 2.28 2.37 2.54 2.69 2.89
0.75 of the way from R_2 to Γ: -2.33 -2.18 -2.05 -1.99 -1.79 -1.65 -1.53 -1.29 1.78 2.02 2.15 2.23 2.34 2.53 2.70 2.95
0.25 of the way from Γ to T_2: -2.28 -2.17 -2.04 -1.96 -1.79 -1.60 -1.53 -1.32 1.79 2.06 2.15 2.23 2.34 2.54 2.71 2.94
0.5 of the way from Γ to T_2: -2.33 -2.20 -2.08 -2.02 -1.84 -1.64 -1.56 -1.42 1.94 2.10 2.18 2.30 2.40 2.52 2.65 2.98
0.75 of the way from Γ to T_2: -2.37 -2.26 -2.08 -2.05 -1.89 -1.76 -1.58 -1.47 2.01 2.15 2.23 2.39 2.43 2.53 2.69 2.94
0.25 of the way from U_2 to Γ: -2.40 -2.30 -2.23 -2.04 -1.90 -1.67 -1.53 -1.41 2.04 2.09 2.17 2.29 2.35 2.59 2.73 2.87
0.5 of the way from U_2 to Γ: -2.34 -2.27 -2.18 -1.94 -1.89 -1.65 -1.53 -1.36 1.96 2.06 2.14 2.23 2.39 2.53 2.69 2.92
0.75 of the way from U_2 to Γ: -2.30 -2.18 -2.06 -1.96 -1.80 -1.59 -1.56 -1.29 1.79 2.03 2.16 2.23 2.35 2.53 2.69 2.95
0.25 of the way from Γ to V_2: -2.32 -2.16 -2.05 -1.91 -1.80 -1.59 -1.54 -1.27 1.72 1.99 2.14 2.25 2.35 2.52 2.73 2.92
0.5 of the way from Γ to V_2: -2.31 -2.19 -2.08 -1.99 -1.79 -1.61 -1.56 -1.28 1.73 1.96 2.12 2.26 2.40 2.52 2.72 2.85
0.75 of the way from Γ to V_2: -2.32 -2.24 -2.09 -2.08 -1.79 -1.66 -1.54 -1.29 1.72 1.93 2.12 2.25 2.46 2.52 2.69 2.75
The density of states per eV and atom, smeared by 0.1 eV, against the energy in eV from the valence top. An orbital's share counts only what lies in the atoms' spheres. Energies with no states are left out. Columns: total, O p, Si s, Si p, S p, Mn d, up, down.
-8.0: 0.21 0.01 0.04 0.01 0.02 0.00 0.13 0.09
-7.8: 0.26 0.01 0.05 0.01 0.03 0.00 0.10 0.15
-7.6: 0.03 0.00 0.01 0.00 0.00 0.00 0.01 0.03
-7.4: 0.11 0.00 0.01 0.00 0.02 0.00 0.09 0.02
-7.2: 0.31 0.01 0.03 0.01 0.05 0.00 0.16 0.16
-7.0: 0.24 0.02 0.02 0.02 0.04 0.00 0.11 0.13
-6.8: 0.15 0.01 0.01 0.01 0.02 0.00 0.09 0.07
-6.6: 0.31 0.03 0.02 0.02 0.04 0.00 0.19 0.12
-6.4: 0.45 0.05 0.01 0.03 0.06 0.01 0.25 0.21
-6.2: 0.55 0.08 0.01 0.04 0.08 0.01 0.28 0.27
-6.0: 0.53 0.08 0.01 0.04 0.07 0.01 0.25 0.28
-5.8: 0.53 0.06 0.01 0.03 0.08 0.01 0.30 0.23
-5.6: 0.60 0.06 0.01 0.04 0.10 0.01 0.28 0.31
-5.4: 0.43 0.04 0.00 0.02 0.07 0.02 0.23 0.20
-5.2: 0.43 0.03 0.00 0.02 0.07 0.02 0.27 0.16
-5.0: 0.55 0.05 0.00 0.03 0.09 0.02 0.30 0.25
-4.8: 0.55 0.05 0.00 0.03 0.09 0.03 0.26 0.29
-4.6: 0.61 0.05 0.00 0.03 0.10 0.06 0.35 0.26
-4.4: 0.65 0.04 0.00 0.03 0.10 0.10 0.40 0.26
-4.2: 0.63 0.03 0.00 0.02 0.10 0.11 0.44 0.19
-4.0: 0.79 0.04 0.00 0.03 0.12 0.16 0.52 0.27
-3.8: 0.86 0.05 0.00 0.03 0.14 0.17 0.57 0.29
-3.6: 0.72 0.04 0.00 0.02 0.12 0.12 0.39 0.33
-3.4: 0.85 0.04 0.00 0.02 0.13 0.21 0.49 0.35
-3.2: 0.85 0.03 0.00 0.02 0.12 0.28 0.54 0.31
-3.0: 0.82 0.02 0.00 0.01 0.12 0.28 0.48 0.34
-2.8: 0.90 0.01 0.00 0.02 0.15 0.27 0.54 0.36
-2.6: 0.82 0.01 0.00 0.01 0.15 0.18 0.48 0.34
-2.4: 0.82 0.01 0.00 0.01 0.17 0.14 0.40 0.42
-2.2: 0.91 0.01 0.00 0.01 0.20 0.11 0.39 0.52
-2.0: 0.89 0.01 0.00 0.01 0.21 0.08 0.40 0.49
-1.8: 0.88 0.01 0.00 0.01 0.22 0.08 0.45 0.43
-1.6: 0.80 0.01 0.00 0.01 0.20 0.08 0.42 0.39
-1.4: 0.62 0.01 0.00 0.00 0.15 0.07 0.33 0.29
-1.2: 0.47 0.00 0.00 0.00 0.11 0.09 0.35 0.13
-1.0: 0.26 0.00 0.00 0.00 0.05 0.08 0.25 0.01
-0.8: 0.25 0.00 0.00 0.00 0.05 0.08 0.25 0.00
-0.6: 0.15 0.00 0.00 0.00 0.03 0.05 0.15 0.00
-0.4: 0.15 0.00 0.00 0.00 0.03 0.05 0.15 0.00
-0.2: 0.16 0.00 0.00 0.00 0.03 0.05 0.16 0.00
0.0: 0.06 0.00 0.00 0.00 0.01 0.02 0.06 0.00
1.6: 0.06 0.00 0.00 0.00 0.01 0.01 0.01 0.05
1.8: 0.23 0.00 0.00 0.00 0.03 0.06 0.06 0.18
2.0: 0.49 0.00 0.01 0.01 0.04 0.20 0.08 0.41
2.2: 0.69 0.00 0.01 0.01 0.05 0.31 0.10 0.59
2.4: 0.57 0.00 0.01 0.01 0.04 0.28 0.07 0.50
2.6: 0.47 0.00 0.00 0.00 0.03 0.26 0.03 0.44
2.8: 0.56 0.00 0.01 0.01 0.05 0.24 0.17 0.39
3.0: 0.59 0.00 0.01 0.01 0.06 0.23 0.16 0.43
3.2: 0.63 0.00 0.02 0.01 0.06 0.24 0.18 0.45
3.4: 0.73 0.00 0.03 0.02 0.06 0.24 0.30 0.42
3.6: 0.37 0.00 0.02 0.02 0.03 0.07 0.21 0.17
3.8: 0.46 0.00 0.03 0.03 0.04 0.08 0.15 0.31
4.0: 0.53 0.00 0.03 0.03 0.04 0.07 0.24 0.28
4.2: 0.47 0.00 0.03 0.03 0.04 0.03 0.30 0.17
4.4: 0.53 0.00 0.04 0.04 0.05 0.03 0.30 0.23
4.6: 0.60 0.00 0.03 0.05 0.05 0.03 0.33 0.27
4.8: 0.58 0.00 0.02 0.05 0.05 0.03 0.32 0.26
5.0: 0.69 0.00 0.02 0.06 0.06 0.03 0.36 0.33
5.2: 0.68 0.01 0.02 0.05 0.05 0.03 0.33 0.35
5.4: 0.64 0.01 0.01 0.05 0.05 0.03 0.29 0.35
5.6: 0.57 0.01 0.01 0.04 0.04 0.03 0.27 0.30
5.8: 0.52 0.01 0.01 0.04 0.04 0.02 0.24 0.28

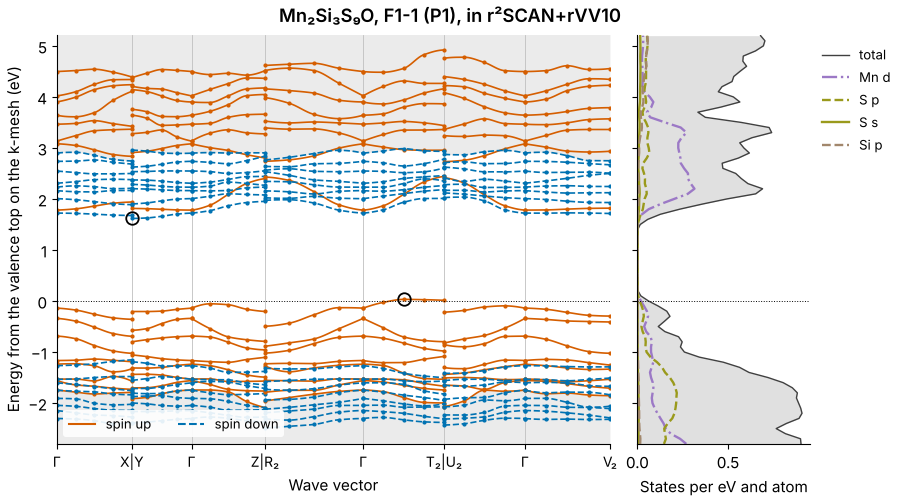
Bands and density of states of F1-1, in its cell of 15 atoms. The gap is 1.58 eV and indirect. The valence top lies between Γ and T₂ with most weight on Mn d, and the conduction bottom at Y with most on Mn d. Dots are calculated levels and lines join them in order of energy; only 16 bands round the valence top were kept for each spin, and any others lie in the grey areas. Rings mark the band edges.

F1-SQS, a special quasirandom structure of polymorph F1, has 60 atoms in the cell that was calculated.
Its relaxation, from the learned potential's structure, with the volume in Å³/atom, the pressure in GPa, the largest force in eV/Å and the energy in meV/atom above the last step's:
22.974 +0.27 0.262 +0.91
23.437 -0.20 0.253 +1.54
22.973 +0.06 0.072 +0.06
22.976 +0.09 0.070 +0.05
22.965 +0.09 0.012 0.00
Relaxed:
P1; a 9.970, b 11.875, c 12.518, α 71.8, β 80.7, γ 80.1
Mn 0.251 0.838 0.345
Mn 0.346 0.802 0.073
Mn 0.504 0.639 0.848
Mn 0.566 0.578 0.605
Mn 0.789 0.406 0.354
Mn 0.846 0.355 0.092
Mn 0.035 0.112 0.865
Mn 0.104 0.098 0.589
Si 0.388 0.085 0.119
Si 0.994 0.770 0.260
Si 0.531 0.544 0.089
Si 0.627 0.843 0.618
Si 0.201 0.545 0.775
Si 0.809 0.284 0.611
Si 0.845 0.626 0.120
Si 0.514 0.272 0.261
Si 0.065 0.057 0.118
Si 0.082 0.358 0.631
Si 0.771 0.036 0.744
Si 0.287 0.800 0.606
S 0.633 0.886 0.435
S 0.991 0.945 0.283
S 0.369 0.686 0.507
S 0.636 0.603 0.198
S 0.548 0.159 0.154
S 0.897 0.668 0.420
S 0.722 0.264 0.277
S 0.435 0.899 0.190
S 0.651 0.411 0.533
S 0.689 0.722 0.408
S 0.878 0.663 0.938
S 0.142 0.732 0.747
S 0.649 0.455 0.980
S 0.722 0.996 0.600
S 0.978 0.981 0.769
S 0.709 0.667 0.696
S 0.910 0.174 0.026
S 0.947 0.499 0.913
S 0.166 0.408 0.455
S 0.386 0.438 0.203
S 0.913 0.212 0.484
S 0.187 0.164 0.167
S 0.872 0.798 0.128
S 0.431 0.198 0.434
S 0.198 0.690 0.254
S 0.967 0.469 0.196
S 0.203 0.952 0.489
S 0.224 0.248 0.416
S 0.418 0.143 0.935
S 0.154 0.955 0.008
S 0.419 0.850 0.705
S 0.091 0.527 0.650
S 0.675 0.938 0.903
S 0.410 0.487 0.789
S 0.201 0.200 0.711
S 0.468 0.989 0.889
O 0.918 0.341 0.659
O 0.117 0.484 0.902
O 0.739 0.181 0.717
O 0.448 0.666 0.010
Mn has 4 or 5 S/O at 2.06–2.92 Å (uncounted ones from 2.91); Si has 4 S/O at 1.64–2.20 Å; S–O contacts of 1.66 Å; S–S contacts of 2.04–2.08 Å.
By those neighbours, the Mn polyhedra share corners and edges with one another and form sheets; the Si polyhedra share corners with one another and form chains. All the bonds between cations and anions together form a three-dimensional network.

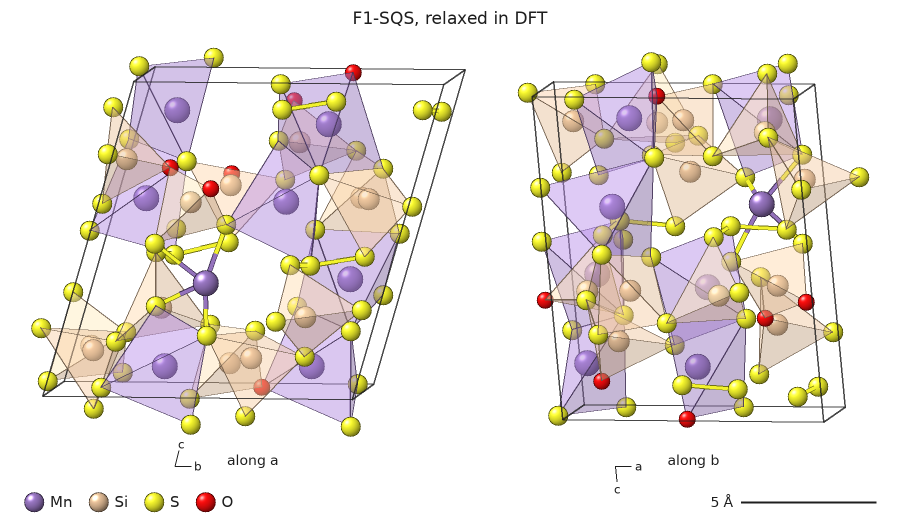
F1-SQS, relaxed in DFT, seen along a (left) and along b (right), with its conventional cell outlined. Polyhedra are drawn round Mn and Si where four to nine neighbours enclose it.

Volume 22.97 Å³/atom. Energy +86.5 meV/atom above DFT's lowest, where the learned potential had +71.2 above its own lowest of these.
On the final k-mesh, 3×2×2, the largest force is 0.021 eV/Å.
The gap is 1.75 eV, and the smallest direct one 1.98 eV.
The valence top lies at k = (0.000, 0.500, 0.500) in the calculated cell's axes in the up spin, and is 55% Mn d and 39% S p. Its inverse masses along x, y and z are 0.80, 0.21 and 0.35 per electron mass.
The conduction bottom lies at k = (0.000, 0.000, 0.000) in the calculated cell's axes in the down spin, and is 65% Mn d, 20% S p, 7% S s and 4% Si p. Its inverse masses along x, y and z are 0.32, 0.40 and 0.11 per electron mass.
The net moment's size is 40.00 μB for the 60 atoms, with O 0.01 to 0.07 and Mn 4.25 to 4.33 in the atoms' spheres.
The relaxation and the bands in r²SCAN+rVV10 took 17190 s on 16 CPU cores (AMD EPYC).
The density of states per eV and atom, smeared by 0.1 eV, against the energy in eV from the valence top. An orbital's share counts only what lies in the atoms' spheres. Energies with no states are left out. Columns: total, O p, Si p, S p, Mn d, up, down.
-8.0: 0.12 0.01 0.00 0.01 0.00 0.06 0.06
-7.8: 0.14 0.01 0.01 0.02 0.00 0.08 0.06
-7.6: 0.17 0.02 0.01 0.02 0.00 0.09 0.08
-7.4: 0.19 0.02 0.01 0.02 0.00 0.09 0.09
-7.2: 0.19 0.02 0.01 0.02 0.00 0.10 0.08
-7.0: 0.20 0.02 0.01 0.03 0.00 0.10 0.10
-6.8: 0.24 0.03 0.01 0.03 0.00 0.13 0.10
-6.6: 0.27 0.04 0.02 0.04 0.00 0.14 0.14
-6.4: 0.38 0.05 0.02 0.05 0.01 0.22 0.16
-6.2: 0.41 0.06 0.03 0.06 0.01 0.20 0.21
-6.0: 0.48 0.05 0.03 0.08 0.01 0.28 0.20
-5.8: 0.48 0.04 0.04 0.08 0.01 0.23 0.26
-5.6: 0.48 0.04 0.03 0.08 0.01 0.25 0.23
-5.4: 0.50 0.04 0.04 0.08 0.02 0.26 0.24
-5.2: 0.50 0.04 0.03 0.08 0.02 0.28 0.22
-5.0: 0.59 0.05 0.04 0.09 0.03 0.33 0.26
-4.8: 0.60 0.05 0.04 0.10 0.03 0.30 0.30
-4.6: 0.63 0.05 0.04 0.10 0.06 0.34 0.29
-4.4: 0.65 0.04 0.03 0.10 0.10 0.42 0.23
-4.2: 0.64 0.03 0.03 0.10 0.11 0.40 0.24
-4.0: 0.72 0.04 0.03 0.11 0.14 0.47 0.25
-3.8: 0.75 0.03 0.03 0.12 0.16 0.48 0.27
-3.6: 0.76 0.03 0.02 0.12 0.16 0.47 0.30
-3.4: 0.80 0.04 0.02 0.12 0.19 0.48 0.32
-3.2: 0.87 0.04 0.02 0.12 0.27 0.54 0.32
-3.0: 0.96 0.03 0.02 0.14 0.32 0.59 0.37
-2.8: 0.95 0.02 0.02 0.15 0.28 0.54 0.40
-2.6: 0.85 0.02 0.01 0.15 0.20 0.46 0.39
-2.4: 0.79 0.02 0.01 0.16 0.14 0.42 0.37
-2.2: 0.82 0.02 0.01 0.18 0.10 0.39 0.43
-2.0: 0.82 0.01 0.01 0.19 0.09 0.40 0.42
-1.8: 0.78 0.01 0.01 0.19 0.08 0.41 0.38
-1.6: 0.74 0.01 0.01 0.18 0.08 0.40 0.35
-1.4: 0.63 0.01 0.01 0.15 0.07 0.34 0.29
-1.2: 0.57 0.01 0.01 0.14 0.07 0.35 0.22
-1.0: 0.46 0.00 0.00 0.11 0.07 0.30 0.17
-0.8: 0.27 0.00 0.00 0.06 0.06 0.24 0.03
-0.6: 0.22 0.00 0.00 0.05 0.06 0.22 0.00
-0.4: 0.15 0.00 0.00 0.03 0.05 0.15 0.00
-0.2: 0.12 0.00 0.00 0.02 0.04 0.12 0.00
0.0: 0.06 0.00 0.00 0.01 0.02 0.06 0.00
1.6: 0.02 0.00 0.00 0.00 0.01 0.00 0.02
1.8: 0.20 0.00 0.00 0.01 0.08 0.01 0.19
2.0: 0.50 0.00 0.01 0.03 0.22 0.07 0.43
2.2: 0.61 0.00 0.01 0.04 0.28 0.10 0.52
2.4: 0.59 0.00 0.01 0.04 0.28 0.09 0.50
2.6: 0.65 0.00 0.01 0.05 0.28 0.14 0.51
2.8: 0.62 0.00 0.01 0.05 0.26 0.16 0.46
3.0: 0.63 0.00 0.01 0.06 0.23 0.20 0.42
3.2: 0.70 0.01 0.02 0.06 0.26 0.22 0.49
3.4: 0.59 0.00 0.02 0.05 0.18 0.21 0.39
3.6: 0.52 0.00 0.02 0.05 0.11 0.23 0.29
3.8: 0.50 0.00 0.03 0.05 0.07 0.24 0.25
4.0: 0.52 0.00 0.03 0.05 0.05 0.26 0.26
4.2: 0.53 0.00 0.04 0.05 0.04 0.29 0.24
4.4: 0.55 0.01 0.04 0.05 0.03 0.31 0.24
4.6: 0.62 0.01 0.05 0.05 0.03 0.33 0.29
4.8: 0.61 0.01 0.05 0.05 0.03 0.30 0.31
5.0: 0.57 0.01 0.05 0.05 0.03 0.27 0.30

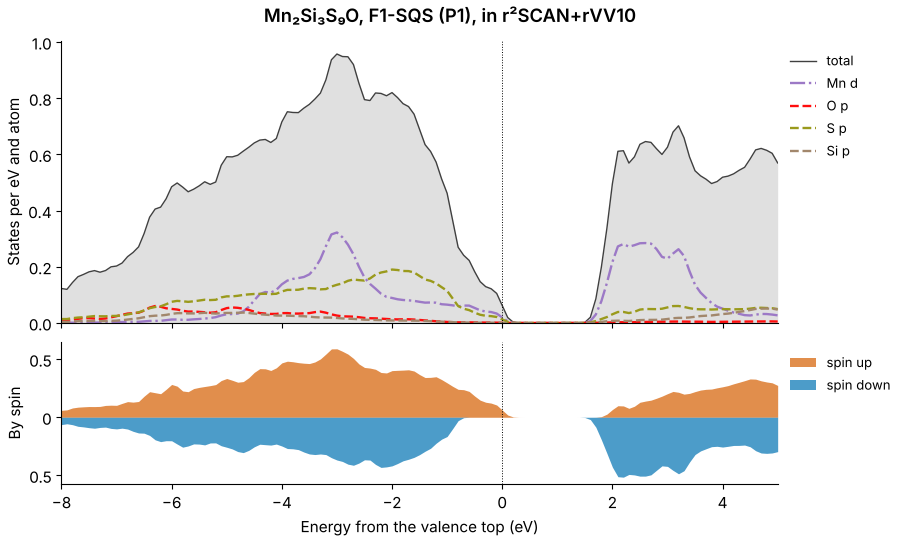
Density of states of F1-SQS, smeared by 0.1 eV. The gap on the k-mesh is 1.75 eV. The valence top has most weight on Mn d, and the conduction bottom on Mn d. No bands along a path were calculated for this cell of 60 atoms.

F2-1, one ordering of polymorph F2, has 30 atoms in the cell that was calculated.
Its relaxation, from the learned potential's structure, with the volume in Å³/atom, the pressure in GPa, the largest force in eV/Å and the energy in meV/atom above the last step's:
22.598 +0.27 0.215 +0.86
23.052 -0.12 0.221 +1.43
22.584 +0.04 0.046 +0.02
22.582 +0.09 0.038 0.00
Relaxed:
P1; a 6.974, b 9.308, c 11.243, α 77.6, β 87.7, γ 71.9
Mn 0.820 0.231 0.922
Mn 0.904 0.486 0.678
Mn 0.291 0.745 0.430
Mn 0.405 0.996 0.181
Si 0.504 0.584 0.880
Si 0.333 0.601 0.150
Si 0.434 0.426 0.634
Si 0.023 0.112 0.361
Si 0.832 0.124 0.614
Si 0.944 0.924 0.133
S 0.954 0.319 0.221
S 0.011 0.685 0.135
S 0.140 0.031 0.033
S 0.408 0.404 0.830
S 0.402 0.369 0.257
S 0.482 0.708 0.242
S 0.823 0.509 0.889
S 0.665 0.042 0.040
S 0.234 0.299 0.146
S 0.380 0.811 0.772
S 0.514 0.187 0.623
S 0.613 0.559 0.549
S 0.915 0.928 0.327
S 0.083 0.818 0.817
S 0.990 0.202 0.728
S 0.333 0.008 0.400
S 0.155 0.536 0.538
S 0.929 0.871 0.653
O 0.421 0.587 0.016
O 0.892 0.173 0.473
Mn has 4 or 5 S at 2.38–2.93 Å; Si has 4 S/O at 1.62–2.19 Å; S–S contacts of 2.05–2.10 Å.
By those neighbours, the Mn polyhedra share corners and edges with one another and form sheets; the Si polyhedra share corners with one another and form chains. All the bonds between cations and anions together form isolated groups and a three-dimensional network.

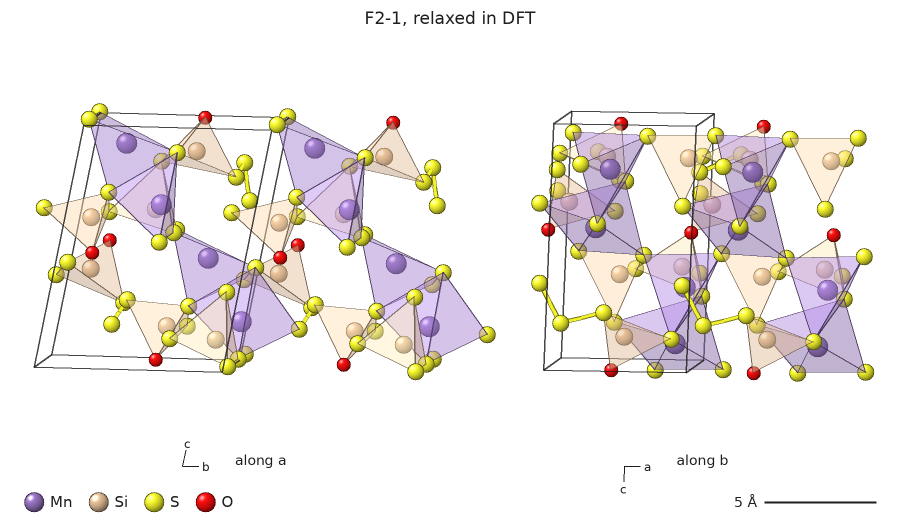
F2-1, relaxed in DFT, seen along a (left) and along b (right), with its conventional cell outlined. Polyhedra are drawn round Mn and Si.

Volume 22.58 Å³/atom. Energy +23.4 meV/atom above DFT's lowest, where the learned potential had +7.5 above its own lowest of these.
On the final k-mesh, 4×3×2, the largest force is 0.069 eV/Å.
The gap is 1.75 eV, and the smallest direct one 2.02 eV.
The valence top lies at 0.5 of the way from Γ to V_2 in the up spin, and is 57% Mn d and 39% S p. Its inverse masses along x, y and z are 0.50, 1.31 and 0.20 per electron mass.
The conduction bottom lies at Z in the down spin, and is 52% Mn d, 30% S p, 10% S s and 4% Si s. Its inverse masses along x, y and z are 1.16, 0.21 and 0.16 per electron mass.
The net moment's size is 20.00 μB for the 30 atoms, with Mn 4.24 to 4.31 in the atoms' spheres.
The relaxation and the bands in r²SCAN+rVV10 took 5141 s on 16 CPU cores (AMD EPYC).
The bands nearest the valence top, in eV from it, for the up spin:
Γ: -1.03 -1.01 -0.76 -0.72 -0.64 -0.36 -0.19 -0.09 1.93 2.35 2.84 3.02 3.17 3.37 3.52 3.69
X: -1.17 -1.02 -0.96 -0.78 -0.73 -0.69 -0.31 -0.01 2.27 2.56 2.78 2.96 3.35 3.54 3.56 3.73
Y: -1.06 -0.99 -0.80 -0.71 -0.66 -0.35 -0.21 -0.12 1.94 2.35 2.86 3.11 3.25 3.38 3.53 3.59
Z: -1.09 -1.02 -0.78 -0.69 -0.68 -0.59 -0.28 -0.14 2.01 2.31 2.91 2.97 3.30 3.34 3.64 3.69
R_2: -1.17 -1.03 -0.96 -0.79 -0.72 -0.62 -0.32 -0.28 2.37 2.56 2.79 2.96 3.41 3.50 3.67 3.70
T_2: -1.07 -0.93 -0.84 -0.71 -0.64 -0.57 -0.31 -0.08 2.00 2.36 2.85 3.04 3.32 3.37 3.65 3.68
U_2: -1.07 -0.99 -0.95 -0.88 -0.78 -0.65 -0.36 -0.24 2.37 2.57 2.78 2.88 3.47 3.59 3.63 3.76
V_2: -1.12 -0.97 -0.93 -0.81 -0.78 -0.73 -0.30 -0.01 2.26 2.60 2.82 2.92 3.37 3.44 3.58 3.68
0.5 of the way from Γ to X: -1.12 -1.02 -0.86 -0.80 -0.70 -0.61 -0.26 -0.01 2.22 2.31 2.82 3.01 3.27 3.38 3.57 3.70
0.5 of the way from Y to Γ: -1.02 -0.99 -0.79 -0.71 -0.66 -0.36 -0.20 -0.11 1.93 2.35 2.85 3.06 3.22 3.36 3.51 3.63
0.5 of the way from Γ to Z: -1.07 -0.99 -0.80 -0.75 -0.60 -0.41 -0.29 -0.11 1.97 2.33 2.84 3.04 3.30 3.37 3.55 3.65
0.5 of the way from R_2 to Γ: -1.07 -1.02 -0.85 -0.78 -0.70 -0.61 -0.27 -0.13 2.24 2.35 2.81 3.04 3.32 3.38 3.58 3.71
0.5 of the way from Γ to T_2: -1.07 -0.98 -0.83 -0.75 -0.59 -0.42 -0.29 -0.09 1.96 2.35 2.81 3.10 3.28 3.43 3.56 3.64
0.5 of the way from U_2 to Γ: -1.13 -1.01 -0.87 -0.76 -0.70 -0.63 -0.29 -0.10 2.23 2.36 2.82 3.02 3.28 3.44 3.61 3.75
0.5 of the way from Γ to V_2: -1.11 -0.99 -0.88 -0.81 -0.71 -0.62 -0.27 0.01 2.21 2.33 2.83 3.04 3.22 3.44 3.58 3.70
The bands nearest the valence top, in eV from it, for the down spin:
Γ: -1.77 -1.62 -1.56 -1.52 -1.40 -1.31 -1.15 -0.72 1.82 1.97 2.01 2.13 2.21 2.25 2.31 2.35
X: -1.81 -1.76 -1.65 -1.54 -1.43 -1.35 -1.34 -0.79 1.95 2.09 2.12 2.21 2.25 2.32 2.35 2.45
Y: -1.75 -1.66 -1.58 -1.50 -1.41 -1.23 -1.18 -0.74 1.84 1.99 2.01 2.08 2.23 2.26 2.32 2.35
Z: -1.82 -1.79 -1.61 -1.50 -1.39 -1.38 -1.10 -0.75 1.76 1.97 2.02 2.04 2.21 2.25 2.28 2.34
R_2: -1.92 -1.76 -1.64 -1.57 -1.49 -1.22 -1.19 -0.74 2.02 2.11 2.14 2.19 2.25 2.28 2.32 2.36
T_2: -1.81 -1.69 -1.61 -1.50 -1.47 -1.35 -1.07 -0.77 1.77 1.97 2.00 2.03 2.20 2.29 2.30 2.38
U_2: -1.89 -1.76 -1.64 -1.55 -1.51 -1.26 -1.19 -0.74 2.00 2.09 2.12 2.18 2.21 2.31 2.37 2.40
V_2: -1.82 -1.76 -1.66 -1.56 -1.42 -1.38 -1.31 -0.79 1.96 2.11 2.17 2.18 2.28 2.30 2.39 2.41
0.5 of the way from Γ to X: -1.84 -1.72 -1.62 -1.49 -1.40 -1.31 -1.26 -0.76 1.97 2.07 2.10 2.15 2.21 2.25 2.35 2.40
0.5 of the way from Y to Γ: -1.76 -1.65 -1.56 -1.50 -1.40 -1.28 -1.16 -0.73 1.83 1.98 2.01 2.10 2.22 2.26 2.30 2.36
0.5 of the way from Γ to Z: -1.79 -1.71 -1.62 -1.49 -1.40 -1.29 -1.16 -0.74 1.78 1.96 2.01 2.08 2.19 2.26 2.30 2.39
0.5 of the way from R_2 to Γ: -1.78 -1.74 -1.62 -1.53 -1.41 -1.28 -1.20 -0.74 1.95 2.06 2.10 2.19 2.23 2.25 2.35 2.38
0.5 of the way from Γ to T_2: -1.82 -1.68 -1.61 -1.50 -1.36 -1.30 -1.17 -0.75 1.79 1.96 2.00 2.09 2.21 2.26 2.31 2.36
0.5 of the way from U_2 to Γ: -1.80 -1.72 -1.60 -1.52 -1.42 -1.29 -1.20 -0.74 1.94 2.05 2.10 2.16 2.23 2.26 2.34 2.41
0.5 of the way from Γ to V_2: -1.84 -1.73 -1.59 -1.50 -1.38 -1.32 -1.28 -0.76 2.00 2.06 2.09 2.18 2.21 2.26 2.33 2.42
The density of states per eV and atom, smeared by 0.1 eV, against the energy in eV from the valence top. An orbital's share counts only what lies in the atoms' spheres. Energies with no states are left out. Columns: total, O p, Si p, S p, Mn d, up, down.
-8.0: 0.24 0.01 0.01 0.03 0.00 0.12 0.12
-7.8: 0.22 0.01 0.01 0.02 0.00 0.11 0.11
-7.6: 0.11 0.01 0.01 0.01 0.00 0.04 0.07
-7.4: 0.03 0.00 0.00 0.00 0.00 0.01 0.01
-7.2: 0.18 0.01 0.01 0.03 0.00 0.13 0.06
-7.0: 0.30 0.01 0.01 0.05 0.00 0.14 0.16
-6.8: 0.22 0.02 0.01 0.04 0.00 0.10 0.12
-6.6: 0.22 0.02 0.01 0.03 0.00 0.11 0.11
-6.4: 0.34 0.04 0.03 0.05 0.00 0.22 0.12
-6.2: 0.64 0.09 0.05 0.09 0.01 0.33 0.31
-6.0: 0.55 0.08 0.04 0.07 0.01 0.26 0.29
-5.8: 0.45 0.06 0.03 0.07 0.01 0.23 0.23
-5.6: 0.45 0.04 0.03 0.07 0.01 0.23 0.21
-5.4: 0.49 0.04 0.03 0.08 0.02 0.28 0.21
-5.2: 0.51 0.04 0.03 0.09 0.02 0.29 0.22
-5.0: 0.53 0.04 0.03 0.09 0.02 0.29 0.23
-4.8: 0.58 0.05 0.03 0.10 0.03 0.28 0.30
-4.6: 0.61 0.04 0.03 0.10 0.04 0.29 0.31
-4.4: 0.63 0.05 0.02 0.10 0.08 0.40 0.23
-4.2: 0.68 0.05 0.02 0.11 0.11 0.46 0.22
-4.0: 0.81 0.04 0.03 0.12 0.17 0.55 0.26
-3.8: 0.80 0.04 0.03 0.12 0.17 0.53 0.28
-3.6: 0.74 0.04 0.02 0.12 0.15 0.46 0.27
-3.4: 0.79 0.04 0.02 0.12 0.19 0.45 0.34
-3.2: 0.90 0.03 0.02 0.13 0.28 0.55 0.35
-3.0: 0.89 0.02 0.01 0.12 0.32 0.56 0.33
-2.8: 0.89 0.02 0.01 0.14 0.26 0.51 0.38
-2.6: 0.84 0.01 0.01 0.15 0.21 0.50 0.34
-2.4: 0.80 0.01 0.01 0.16 0.14 0.40 0.40
-2.2: 0.89 0.01 0.01 0.20 0.11 0.39 0.49
-2.0: 0.85 0.01 0.01 0.20 0.09 0.37 0.48
-1.8: 0.77 0.01 0.01 0.19 0.08 0.39 0.38
-1.6: 0.68 0.01 0.01 0.17 0.07 0.35 0.33
-1.4: 0.65 0.01 0.00 0.16 0.07 0.34 0.31
-1.2: 0.53 0.00 0.00 0.13 0.07 0.32 0.21
-1.0: 0.36 0.00 0.00 0.08 0.08 0.32 0.03
-0.8: 0.48 0.00 0.01 0.11 0.09 0.36 0.12
-0.6: 0.25 0.00 0.00 0.06 0.05 0.22 0.04
-0.4: 0.13 0.00 0.00 0.03 0.04 0.13 0.00
-0.2: 0.17 0.00 0.00 0.03 0.05 0.17 0.00
0.0: 0.07 0.00 0.00 0.01 0.02 0.07 0.00
1.6: 0.01 0.00 0.00 0.00 0.00 0.00 0.01
1.8: 0.09 0.00 0.00 0.01 0.03 0.01 0.08
2.0: 0.39 0.00 0.01 0.02 0.17 0.04 0.35
2.2: 0.68 0.00 0.01 0.05 0.29 0.12 0.56
2.4: 0.69 0.00 0.01 0.06 0.30 0.13 0.56
2.6: 0.58 0.00 0.01 0.04 0.31 0.05 0.53
2.8: 0.60 0.00 0.01 0.05 0.27 0.15 0.45
3.0: 0.55 0.00 0.01 0.06 0.21 0.16 0.40
3.2: 0.57 0.00 0.01 0.05 0.24 0.12 0.45
3.4: 0.66 0.00 0.02 0.05 0.27 0.22 0.44
3.6: 0.45 0.00 0.02 0.04 0.10 0.26 0.19
3.8: 0.43 0.00 0.03 0.04 0.05 0.22 0.21
4.0: 0.55 0.00 0.03 0.05 0.06 0.24 0.31
4.2: 0.51 0.00 0.03 0.05 0.04 0.30 0.21
4.4: 0.49 0.00 0.03 0.05 0.03 0.29 0.21
4.6: 0.57 0.00 0.04 0.05 0.03 0.31 0.26
4.8: 0.64 0.00 0.05 0.05 0.03 0.32 0.32
5.0: 0.65 0.00 0.05 0.05 0.03 0.31 0.33
5.2: 0.67 0.01 0.06 0.05 0.03 0.34 0.33
5.4: 0.63 0.01 0.05 0.05 0.03 0.32 0.32
5.6: 0.56 0.01 0.04 0.04 0.02 0.26 0.30

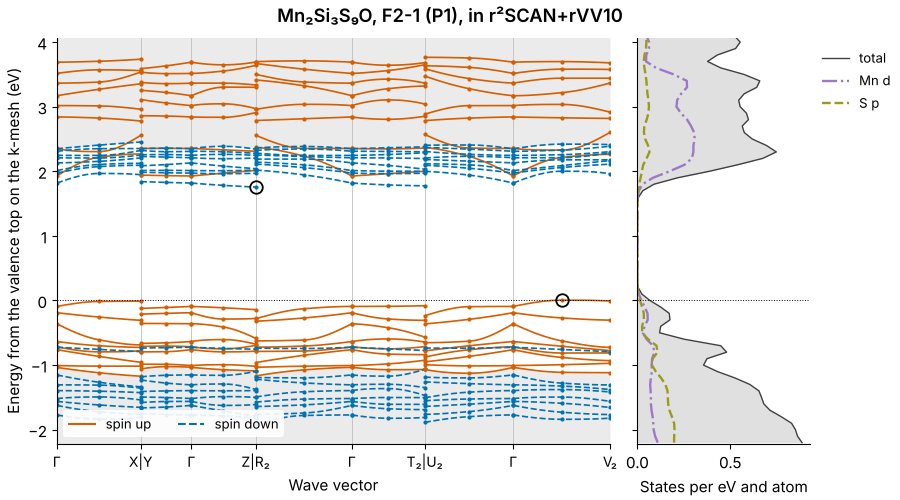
Bands and density of states of F2-1, in its cell of 30 atoms. The gap is 1.75 eV and indirect. The valence top lies between Γ and V₂ with most weight on Mn d, and the conduction bottom at Z with most on Mn d. Dots are calculated levels and lines join them in order of energy; only 16 bands round the valence top were kept for each spin, and any others lie in the grey areas. Rings mark the band edges.

F3-1, one ordering of polymorph F3, has 60 atoms in the cell that was calculated.
Its relaxation, from the learned potential's structure, with the volume in Å³/atom, the pressure in GPa, the largest force in eV/Å and the energy in meV/atom above the last step's:
22.941 +0.27 0.223 +1.17
23.288 -0.08 0.226 +1.57
22.932 0.00 0.086 +0.15
22.916 +0.06 0.063 +0.05
22.914 +0.07 0.014 0.00
Relaxed:
P1; a 9.628, b 11.673, c 13.258, α 76.4, β 72.2, γ 81.8
Mn 0.175 0.379 0.519
Mn 0.095 0.222 0.768
Mn 0.681 0.894 0.524
Mn 0.598 0.240 0.277
Mn 0.166 0.872 0.021
Mn 0.096 0.722 0.270
Mn 0.670 0.384 0.019
Mn 0.593 0.729 0.767
Si 0.292 0.926 0.763
Si 0.171 0.018 0.197
Si 0.329 0.751 0.588
Si 0.811 0.939 0.269
Si 0.636 0.028 0.719
Si 0.815 0.258 0.600
Si 0.286 0.423 0.261
Si 0.168 0.515 0.707
Si 0.336 0.249 0.084
Si 0.810 0.439 0.763
Si 0.640 0.524 0.208
Si 0.804 0.763 0.103
S 0.676 0.895 0.186
S 0.144 0.029 0.867
S 0.328 0.974 0.376
S 0.545 0.720 0.598
S 0.335 0.792 0.419
S 0.119 0.032 0.362
S 0.976 0.039 0.143
S 0.877 0.800 0.381
S 0.286 0.857 0.164
S 0.181 0.880 0.664
S 0.680 0.053 0.370
S 0.779 0.997 0.902
S 0.031 0.207 0.606
S 0.845 0.301 0.429
S 0.565 0.025 0.889
S 0.456 0.039 0.650
S 0.344 0.278 0.373
S 0.774 0.878 0.679
S 0.687 0.403 0.667
S 0.135 0.525 0.363
S 0.324 0.488 0.883
S 0.543 0.209 0.112
S 0.374 0.307 0.910
S 0.109 0.520 0.874
S 0.982 0.540 0.644
S 0.865 0.292 0.874
S 0.287 0.356 0.668
S 0.179 0.373 0.161
S 0.681 0.551 0.867
S 0.626 0.337 0.436
S 0.018 0.705 0.113
S 0.829 0.817 0.931
S 0.587 0.517 0.380
S 0.454 0.532 0.146
S 0.356 0.783 0.874
S 0.784 0.380 0.163
O 0.263 0.623 0.630
O 0.716 0.146 0.651
O 0.262 0.124 0.113
O 0.706 0.649 0.145
Mn has 4 or 5 S at 2.37–2.90 Å (uncounted ones from 2.89); Si has 4 S/O at 1.61–2.18 Å; S–S contacts of 2.06–2.09 Å.
By those neighbours, the Mn polyhedra share corners and edges with one another and form sheets; the Si polyhedra share corners with one another and form chains. All the bonds between cations and anions together form isolated groups and a three-dimensional network.

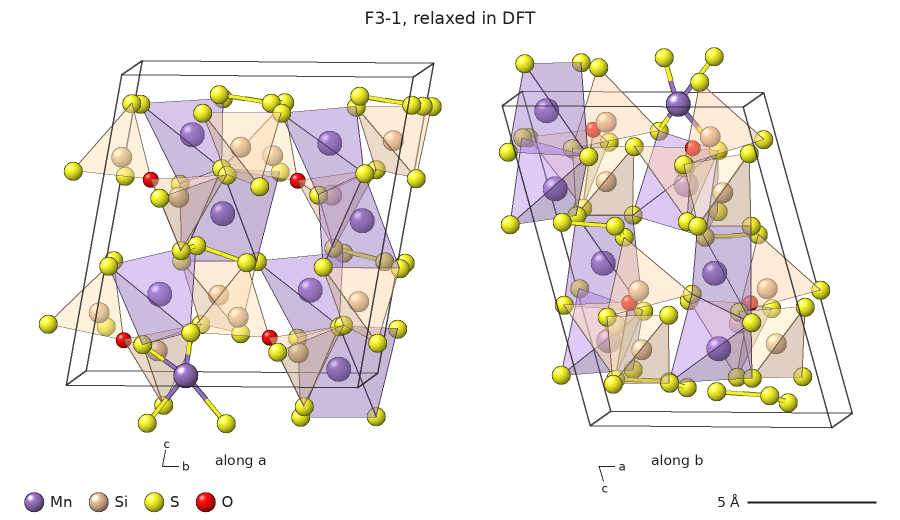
F3-1, relaxed in DFT, seen along a (left) and along b (right), with its conventional cell outlined. Polyhedra are drawn round Mn and Si where four to nine neighbours enclose it.

Volume 22.91 Å³/atom. Energy +23.7 meV/atom above DFT's lowest, where the learned potential had +8.5 above its own lowest of these.
On the final k-mesh, 3×2×2, the largest force is 0.025 eV/Å.
The gap is 1.91 eV, and the smallest direct one 2.19 eV.
The valence top lies at k = (0.000, 0.500, 0.000) in the calculated cell's axes in the up spin, and is 56% Mn d and 38% S p. Its inverse masses along x, y and z are 0.28, -0.01 and 0.15 per electron mass.
The conduction bottom lies at k = (0.333, 0.500, 0.500) in the calculated cell's axes in the down spin, and is 70% Mn d, 19% S p and 6% S s. Its inverse masses along x, y and z are 0.16, -0.05 and 0.30 per electron mass.
The net moment's size is 40.00 μB for the 60 atoms, with Mn 4.25 to 4.28 in the atoms' spheres.
The relaxation and the bands in r²SCAN+rVV10 took 14923 s on 16 CPU cores (Intel(R) Xeon(R) Processor).
The density of states per eV and atom, smeared by 0.1 eV, against the energy in eV from the valence top. An orbital's share counts only what lies in the atoms' spheres. Energies with no states are left out. Columns: total, O p, Si s, Si p, S p, Mn d, up, down.
-8.0: 0.17 0.00 0.04 0.01 0.02 0.00 0.11 0.06
-7.8: 0.25 0.01 0.05 0.01 0.03 0.00 0.12 0.12
-7.6: 0.18 0.01 0.03 0.01 0.02 0.00 0.07 0.11
-7.4: 0.05 0.00 0.01 0.00 0.01 0.00 0.01 0.04
-7.2: 0.10 0.00 0.01 0.00 0.02 0.00 0.07 0.03
-7.0: 0.27 0.01 0.03 0.01 0.04 0.00 0.14 0.12
-6.8: 0.25 0.01 0.03 0.01 0.04 0.00 0.11 0.13
-6.6: 0.18 0.02 0.01 0.01 0.03 0.00 0.08 0.10
-6.4: 0.26 0.03 0.01 0.02 0.04 0.00 0.16 0.10
-6.2: 0.43 0.06 0.01 0.04 0.06 0.01 0.25 0.18
-6.0: 0.61 0.10 0.01 0.05 0.08 0.01 0.32 0.29
-5.8: 0.60 0.10 0.01 0.05 0.08 0.01 0.28 0.32
-5.6: 0.44 0.05 0.01 0.03 0.07 0.01 0.23 0.21
-5.4: 0.49 0.03 0.00 0.03 0.09 0.02 0.29 0.20
-5.2: 0.54 0.03 0.00 0.03 0.10 0.02 0.27 0.26
-5.0: 0.54 0.03 0.00 0.03 0.09 0.02 0.28 0.26
-4.8: 0.55 0.03 0.00 0.03 0.09 0.03 0.30 0.25
-4.6: 0.56 0.04 0.00 0.03 0.09 0.04 0.28 0.27
-4.4: 0.66 0.04 0.00 0.02 0.11 0.09 0.40 0.26
-4.2: 0.70 0.05 0.00 0.02 0.11 0.10 0.45 0.25
-4.0: 0.68 0.04 0.00 0.02 0.10 0.14 0.48 0.20
-3.8: 0.83 0.05 0.00 0.03 0.13 0.18 0.57 0.26
-3.6: 0.79 0.05 0.00 0.02 0.13 0.16 0.49 0.30
-3.4: 0.77 0.04 0.00 0.02 0.13 0.14 0.42 0.35
-3.2: 0.86 0.04 0.00 0.02 0.14 0.21 0.50 0.36
-3.0: 0.88 0.03 0.00 0.02 0.13 0.29 0.51 0.37
-2.8: 0.89 0.02 0.00 0.01 0.14 0.29 0.50 0.40
-2.6: 0.84 0.02 0.00 0.01 0.14 0.23 0.47 0.37
-2.4: 0.73 0.01 0.00 0.01 0.13 0.17 0.43 0.30
-2.2: 0.75 0.01 0.00 0.01 0.15 0.13 0.36 0.39
-2.0: 0.82 0.01 0.00 0.01 0.18 0.11 0.38 0.44
-1.8: 0.78 0.01 0.00 0.01 0.19 0.08 0.38 0.41
-1.6: 0.76 0.01 0.00 0.01 0.19 0.08 0.40 0.36
-1.4: 0.72 0.01 0.00 0.00 0.18 0.08 0.39 0.33
-1.2: 0.62 0.00 0.00 0.00 0.15 0.08 0.37 0.24
-1.0: 0.57 0.00 0.00 0.01 0.14 0.07 0.38 0.19
-0.8: 0.47 0.00 0.00 0.01 0.11 0.07 0.32 0.15
-0.6: 0.27 0.00 0.00 0.00 0.05 0.08 0.26 0.01
-0.4: 0.23 0.00 0.00 0.00 0.05 0.07 0.23 0.00
-0.2: 0.15 0.00 0.00 0.00 0.03 0.05 0.15 0.00
0.0: 0.07 0.00 0.00 0.00 0.01 0.02 0.07 0.00
1.8: 0.04 0.00 0.00 0.00 0.00 0.02 0.00 0.04
2.0: 0.35 0.00 0.00 0.00 0.01 0.18 0.01 0.35
2.2: 0.55 0.00 0.01 0.01 0.03 0.26 0.07 0.48
2.4: 0.62 0.00 0.01 0.01 0.04 0.29 0.08 0.53
2.6: 0.61 0.00 0.01 0.01 0.06 0.26 0.13 0.48
2.8: 0.51 0.00 0.00 0.00 0.04 0.26 0.05 0.46
3.0: 0.43 0.00 0.01 0.01 0.03 0.20 0.09 0.34
3.2: 0.59 0.00 0.01 0.01 0.07 0.20 0.21 0.39
3.4: 0.70 0.00 0.02 0.01 0.07 0.26 0.20 0.49
3.6: 0.60 0.00 0.02 0.01 0.06 0.20 0.22 0.37
3.8: 0.41 0.00 0.03 0.02 0.04 0.05 0.25 0.16
4.0: 0.54 0.00 0.04 0.03 0.05 0.05 0.29 0.25
4.2: 0.60 0.00 0.04 0.04 0.05 0.05 0.32 0.27
4.4: 0.59 0.00 0.04 0.04 0.05 0.03 0.32 0.27
4.6: 0.59 0.00 0.04 0.05 0.05 0.03 0.29 0.30
4.8: 0.58 0.00 0.02 0.05 0.05 0.03 0.30 0.28
5.0: 0.61 0.00 0.02 0.05 0.05 0.03 0.30 0.31
5.2: 0.60 0.01 0.01 0.05 0.05 0.03 0.30 0.31

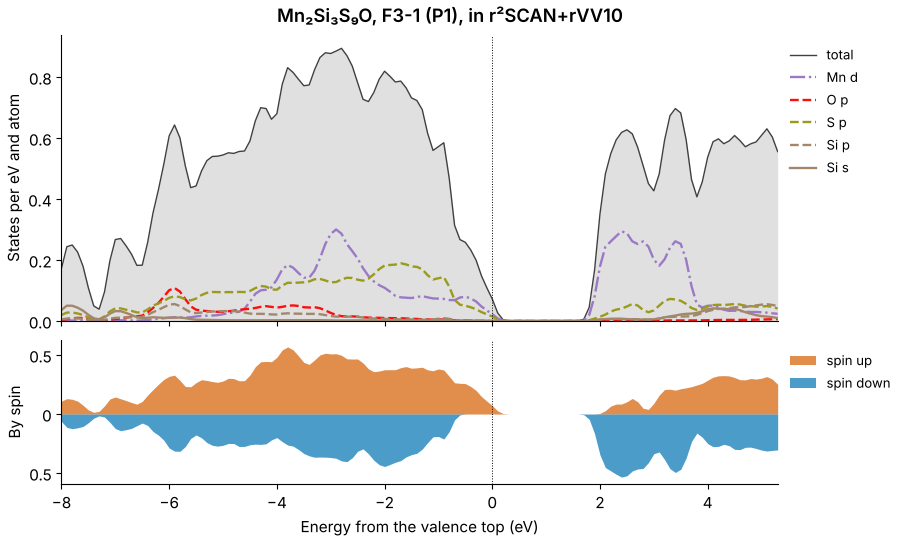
Density of states of F3-1, smeared by 0.1 eV. The gap on the k-mesh is 1.91 eV. The valence top has most weight on Mn d, and the conduction bottom on Mn d. No bands along a path were calculated for this cell of 60 atoms.

F3-2, an ordered state, has 60 atoms in the cell that was calculated.
Its relaxation, from the learned potential's structure, with the volume in Å³/atom, the pressure in GPa, the largest force in eV/Å and the energy in meV/atom above the last step's:
23.066 +0.28 0.240 +1.16
23.422 -0.09 0.238 +1.54
23.091 -0.04 0.110 +0.19
23.055 +0.04 0.087 +0.12
23.038 +0.07 0.078 +0.04
23.038 +0.07 0.066 +0.02
23.039 +0.06 0.046 0.00
23.032 +0.08 0.037 0.00
Relaxed:
P1; a 9.805, b 11.560, c 13.224, α 77.1, β 71.5, γ 82.2
Mn 0.166 0.379 0.526
Mn 0.072 0.214 0.773
Mn 0.659 0.901 0.508
Mn 0.597 0.256 0.274
Mn 0.157 0.856 0.010
Mn 0.076 0.709 0.264
Mn 0.649 0.400 0.025
Mn 0.590 0.726 0.751
Si 0.292 0.925 0.753
Si 0.177 0.017 0.210
Si 0.325 0.736 0.587
Si 0.866 0.971 0.263
Si 0.635 0.021 0.709
Si 0.809 0.257 0.600
Si 0.275 0.421 0.270
Si 0.162 0.501 0.721
Si 0.337 0.245 0.087
Si 0.804 0.439 0.768
Si 0.610 0.545 0.227
Si 0.837 0.787 0.089
S 0.856 0.965 0.104
S 0.153 0.027 0.863
S 0.383 0.917 0.361
S 0.543 0.717 0.582
S 0.313 0.747 0.426
S 0.195 0.023 0.366
S 0.873 0.810 0.370
S 0.255 0.853 0.159
S 0.187 0.880 0.649
S 0.682 0.063 0.351
S 0.781 0.992 0.883
S 0.020 0.204 0.605
S 0.838 0.304 0.428
S 0.568 0.005 0.882
S 0.458 0.037 0.640
S 0.345 0.283 0.379
S 0.770 0.874 0.658
S 0.687 0.402 0.670
S 0.114 0.519 0.371
S 0.317 0.482 0.890
S 0.541 0.214 0.114
S 0.378 0.302 0.913
S 0.102 0.501 0.890
S 0.982 0.537 0.654
S 0.853 0.296 0.883
S 0.273 0.343 0.677
S 0.177 0.364 0.169
S 0.671 0.558 0.865
S 0.631 0.734 0.192
S 0.621 0.330 0.440
S 0.020 0.674 0.102
S 0.853 0.814 0.917
S 0.565 0.510 0.402
S 0.436 0.539 0.157
S 0.352 0.777 0.859
S 0.768 0.418 0.161
O 0.261 0.609 0.652
O 0.006 0.051 0.227
O 0.710 0.145 0.650
O 0.266 0.118 0.114
Mn has 4 or 5 S at 2.37–2.84 Å; Si has 4 S/O at 1.61–2.20 Å; S–S contacts of 2.06–2.09 Å.
By those neighbours, the Mn polyhedra share corners and edges with one another and form sheets; the Si polyhedra share corners with one another and form chains. All the bonds between cations and anions together form isolated groups and a three-dimensional network.

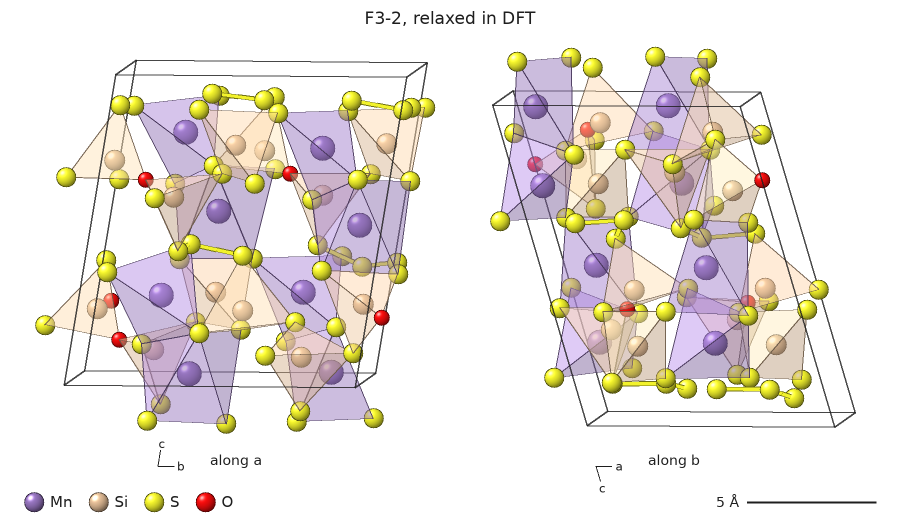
F3-2, relaxed in DFT, seen along a (left) and along b (right), with its conventional cell outlined. Polyhedra are drawn round Mn and Si.

Volume 23.03 Å³/atom. Energy +29.1 meV/atom above DFT's lowest, where the learned potential had +13.2 above its own lowest of these.
On the final k-mesh, 3×2×2, the largest force is 0.039 eV/Å.
The gap is 1.81 eV, and the smallest direct one 2.21 eV.
The valence top lies at k = (0.000, 0.500, 0.000) in the calculated cell's axes in the up spin, and is 57% Mn d and 37% S p. Its inverse masses along x, y and z are 0.46, 0.20 and 0.24 per electron mass.
The conduction bottom lies at k = (0.333, 0.500, 0.500) in the calculated cell's axes in the down spin, and is 76% Mn d, 15% S p, 4% S s and 3% Si p. Its inverse masses along x, y and z are 0.19, 0.01 and 0.23 per electron mass.
The net moment's size is 40.00 μB for the 60 atoms, with Mn 4.25 to 4.29 in the atoms' spheres.
The relaxation and the bands in r²SCAN+rVV10 took 16972 s on 16 CPU cores (AMD EPYC).
The density of states per eV and atom, smeared by 0.1 eV, against the energy in eV from the valence top. An orbital's share counts only what lies in the atoms' spheres. Energies with no states are left out. Columns: total, O p, Si p, S p, Mn d, up, down.
-8.0: 0.13 0.00 0.00 0.01 0.00 0.07 0.06
-7.8: 0.19 0.01 0.01 0.02 0.00 0.11 0.09
-7.6: 0.14 0.01 0.01 0.02 0.00 0.05 0.09
-7.4: 0.09 0.00 0.00 0.01 0.00 0.06 0.03
-7.2: 0.12 0.00 0.00 0.02 0.00 0.06 0.06
-7.0: 0.24 0.01 0.01 0.03 0.00 0.14 0.09
-6.8: 0.20 0.01 0.01 0.03 0.00 0.08 0.13
-6.6: 0.22 0.02 0.02 0.03 0.00 0.13 0.09
-6.4: 0.35 0.05 0.03 0.05 0.01 0.21 0.14
-6.2: 0.49 0.07 0.04 0.06 0.01 0.26 0.23
-6.0: 0.53 0.07 0.04 0.07 0.01 0.28 0.25
-5.8: 0.51 0.06 0.04 0.07 0.01 0.26 0.25
-5.6: 0.47 0.04 0.03 0.08 0.01 0.26 0.21
-5.4: 0.52 0.04 0.03 0.09 0.02 0.26 0.25
-5.2: 0.55 0.03 0.03 0.09 0.02 0.30 0.24
-5.0: 0.58 0.04 0.03 0.10 0.02 0.30 0.28
-4.8: 0.54 0.03 0.03 0.09 0.03 0.28 0.26
-4.6: 0.56 0.04 0.02 0.09 0.05 0.31 0.25
-4.4: 0.70 0.05 0.02 0.11 0.10 0.44 0.26
-4.2: 0.71 0.05 0.02 0.11 0.11 0.47 0.24
-4.0: 0.78 0.05 0.03 0.12 0.16 0.53 0.25
-3.8: 0.83 0.06 0.03 0.13 0.18 0.55 0.28
-3.6: 0.77 0.05 0.02 0.12 0.15 0.45 0.32
-3.4: 0.78 0.04 0.02 0.12 0.17 0.45 0.33
-3.2: 0.86 0.03 0.02 0.13 0.24 0.51 0.35
-3.0: 0.87 0.02 0.02 0.12 0.30 0.52 0.35
-2.8: 0.90 0.02 0.01 0.14 0.27 0.48 0.43
-2.6: 0.83 0.02 0.01 0.15 0.21 0.46 0.37
-2.4: 0.80 0.01 0.01 0.16 0.16 0.44 0.36
-2.2: 0.75 0.01 0.01 0.16 0.11 0.34 0.41
-2.0: 0.76 0.01 0.01 0.17 0.09 0.36 0.40
-1.8: 0.79 0.01 0.01 0.19 0.08 0.39 0.40
-1.6: 0.71 0.01 0.00 0.17 0.07 0.38 0.34
-1.4: 0.67 0.01 0.00 0.17 0.08 0.37 0.30
-1.2: 0.62 0.01 0.01 0.15 0.08 0.40 0.22
-1.0: 0.55 0.00 0.01 0.14 0.07 0.36 0.19
-0.8: 0.41 0.00 0.01 0.10 0.07 0.31 0.11
-0.6: 0.25 0.00 0.00 0.05 0.07 0.24 0.01
-0.4: 0.19 0.00 0.00 0.04 0.06 0.19 0.00
-0.2: 0.11 0.00 0.00 0.02 0.03 0.11 0.00
0.0: 0.06 0.00 0.00 0.01 0.02 0.06 0.00
1.6: 0.01 0.00 0.00 0.00 0.00 0.00 0.01
1.8: 0.14 0.00 0.00 0.01 0.06 0.00 0.14
2.0: 0.46 0.00 0.01 0.02 0.24 0.01 0.44
2.2: 0.61 0.00 0.01 0.04 0.28 0.11 0.51
2.4: 0.57 0.00 0.01 0.04 0.28 0.07 0.50
2.6: 0.53 0.00 0.01 0.04 0.24 0.08 0.44
2.8: 0.54 0.00 0.01 0.04 0.26 0.10 0.45
3.0: 0.56 0.00 0.01 0.06 0.20 0.19 0.37
3.2: 0.67 0.00 0.01 0.07 0.23 0.23 0.45
3.4: 0.66 0.00 0.01 0.07 0.24 0.20 0.46
3.6: 0.51 0.00 0.02 0.05 0.14 0.21 0.30
3.8: 0.44 0.00 0.02 0.04 0.06 0.23 0.22
4.0: 0.49 0.00 0.03 0.04 0.04 0.29 0.20
4.2: 0.54 0.00 0.04 0.05 0.04 0.31 0.24
4.4: 0.56 0.00 0.04 0.05 0.03 0.28 0.27
4.6: 0.53 0.00 0.04 0.05 0.03 0.29 0.25
4.8: 0.58 0.00 0.05 0.05 0.03 0.30 0.28
5.0: 0.60 0.00 0.05 0.05 0.03 0.30 0.30
5.2: 0.61 0.00 0.05 0.05 0.03 0.28 0.33

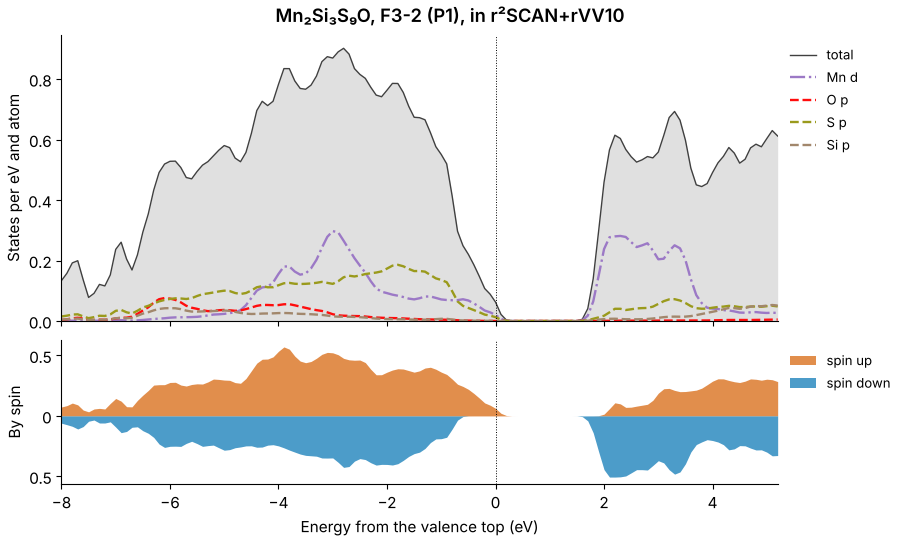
Density of states of F3-2, smeared by 0.1 eV. The gap on the k-mesh is 1.81 eV. The valence top has most weight on Mn d, and the conduction bottom on Mn d. No bands along a path were calculated for this cell of 60 atoms.

S16, an ordered state, has 30 atoms in the cell that was calculated.
Its relaxation, from the learned potential's structure, with the volume in Å³/atom, the pressure in GPa, the largest force in eV/Å and the energy in meV/atom above the last step's:
22.988 +0.26 0.221 +0.84
23.451 -0.17 0.212 +1.59
22.972 +0.04 0.041 +0.02
22.977 +0.07 0.029 0.00
Relaxed:
P1; a 7.635, b 9.420, c 10.176, α 73.6, β 79.9, γ 83.2
Mn 0.596 0.715 0.450
Mn 0.027 0.803 0.372
Mn 0.127 0.169 0.917
Mn 0.544 0.284 0.869
Si 0.709 0.063 0.401
Si 0.849 0.633 0.137
Si 0.276 0.519 0.616
Si 0.198 0.548 0.944
Si 0.333 0.151 0.619
Si 0.820 0.958 0.080
S 0.420 0.680 0.920
S 0.541 0.477 0.654
S 0.087 0.615 0.755
S 0.514 0.235 0.438
S 0.676 0.470 0.138
S 0.416 0.067 0.812
S 0.759 0.863 0.548
S 0.823 0.131 0.896
S 0.640 0.532 0.932
S 0.938 0.195 0.357
S 0.133 0.329 0.630
S 0.080 0.940 0.125
S 0.607 0.005 0.237
S 0.187 0.978 0.599
S 0.865 0.596 0.347
S 0.266 0.320 0.024
S 0.307 0.660 0.412
S 0.155 0.043 0.391
O 0.768 0.800 0.064
O 0.043 0.607 0.049
Mn has 4 or 5 S at 2.42–2.88 Å (uncounted ones from 2.96); Si has 4 S/O at 1.62–2.18 Å; S–S contacts of 2.06–2.08 Å.
By those neighbours, the Mn polyhedra share corners and edges with one another and form sheets; the Si polyhedra share corners with one another and form chains. All the bonds between cations and anions together form a three-dimensional network.

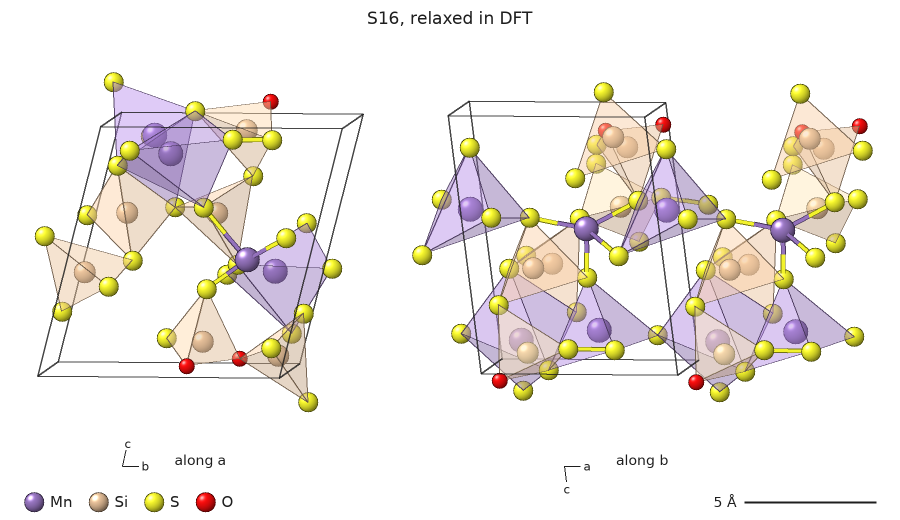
S16, relaxed in DFT, seen along a (left) and along b (right), with its conventional cell outlined. Polyhedra are drawn round Mn and Si where four to nine neighbours enclose it.

Volume 22.98 Å³/atom. Energy +28.5 meV/atom above DFT's lowest, where the learned potential had +12.7 above its own lowest of these.
On the final k-mesh, 3×3×3, the largest force is 0.028 eV/Å.
The gap is 1.70 eV, and the smallest direct one 1.99 eV.
The valence top lies at k = (-0.333, 0.333, 0.000) in the calculated cell's axes in the up spin, and is 56% Mn d and 39% S p. Its inverse masses along x, y and z are 0.65, 0.18 and 0.78 per electron mass.
The conduction bottom lies at V in the down spin, and is 50% Mn d, 30% S p, 11% S s, 4% Si p and 3% Si s. Its inverse masses along x, y and z are 0.43, 0.64 and 0.49 per electron mass.
The net moment's size is 20.00 μB for the 30 atoms, with Mn 4.26 to 4.29 in the atoms' spheres.
The relaxation and the bands in r²SCAN+rVV10 took 6824 s on 16 CPU cores (AMD EPYC).
The bands nearest the valence top, in eV from it, for the up spin:
Γ: -1.15 -0.98 -0.93 -0.79 -0.59 -0.34 -0.31 -0.15 2.01 2.57 2.75 3.08 3.13 3.39 3.52 3.62
X: -1.10 -1.04 -0.89 -0.75 -0.69 -0.51 -0.30 -0.22 2.15 2.46 2.88 3.06 3.23 3.29 3.61 3.72
Y: -1.13 -1.08 -0.90 -0.89 -0.69 -0.43 -0.12 -0.01 2.08 2.46 2.91 3.07 3.19 3.41 3.51 3.92
Z: -1.13 -1.06 -0.99 -0.74 -0.68 -0.62 -0.14 -0.03 2.14 2.47 2.79 3.05 3.23 3.37 3.57 3.82
R: -1.13 -1.08 -0.97 -0.79 -0.68 -0.48 -0.38 -0.17 2.09 2.52 2.95 3.04 3.12 3.39 3.50 3.68
T: -1.10 -1.06 -1.00 -0.88 -0.58 -0.39 -0.23 -0.10 1.98 2.58 2.96 2.99 3.23 3.34 3.47 3.84
U: -1.07 -1.00 -0.84 -0.79 -0.75 -0.69 -0.30 -0.06 2.02 2.63 2.74 3.03 3.28 3.50 3.56 3.62
V: -1.14 -1.03 -0.93 -0.78 -0.67 -0.54 -0.35 -0.02 1.97 2.65 2.94 3.07 3.24 3.27 3.57 3.72
0.5 of the way from Γ to X: -1.14 -1.00 -0.89 -0.77 -0.63 -0.46 -0.30 -0.17 2.07 2.52 2.81 3.06 3.23 3.33 3.60 3.62
0.5 of the way from Y to Γ: -1.15 -1.03 -0.95 -0.77 -0.68 -0.45 -0.20 -0.04 2.02 2.51 2.93 3.05 3.12 3.34 3.55 3.81
0.5 of the way from Γ to Z: -1.14 -1.03 -0.94 -0.78 -0.63 -0.51 -0.22 -0.06 2.06 2.54 2.77 3.02 3.26 3.34 3.56 3.67
0.5 of the way from R to Γ: -1.14 -0.99 -0.97 -0.78 -0.67 -0.51 -0.22 -0.05 2.01 2.54 2.91 3.07 3.13 3.18 3.57 3.78
0.5 of the way from Γ to T: -1.13 -1.02 -0.95 -0.81 -0.63 -0.51 -0.15 -0.01 2.10 2.45 2.91 3.03 3.10 3.28 3.55 3.79
0.5 of the way from U to Γ: -1.14 -0.98 -0.88 -0.80 -0.66 -0.43 -0.30 -0.14 2.01 2.59 2.74 3.04 3.26 3.41 3.53 3.66
0.5 of the way from Γ to V: -1.10 -1.02 -0.96 -0.72 -0.69 -0.42 -0.32 -0.10 1.96 2.62 2.92 3.05 3.16 3.33 3.56 3.78
The bands nearest the valence top, in eV from it, for the down spin:
Γ: -1.74 -1.66 -1.65 -1.38 -1.28 -1.25 -1.21 -1.07 1.82 1.98 2.11 2.17 2.20 2.30 2.31 2.44
X: -1.79 -1.73 -1.51 -1.44 -1.38 -1.32 -1.16 -1.05 1.88 2.02 2.12 2.15 2.24 2.30 2.32 2.39
Y: -1.83 -1.68 -1.63 -1.50 -1.39 -1.31 -1.09 -0.96 1.89 2.01 2.09 2.15 2.26 2.29 2.33 2.37
Z: -1.79 -1.70 -1.60 -1.46 -1.43 -1.26 -1.17 -1.00 1.92 2.04 2.07 2.17 2.23 2.28 2.38 2.42
R: -1.78 -1.71 -1.65 -1.53 -1.44 -1.37 -1.13 -0.99 1.82 2.01 2.09 2.14 2.22 2.27 2.28 2.37
T: -1.79 -1.68 -1.61 -1.55 -1.44 -1.28 -1.10 -0.97 1.85 2.01 2.05 2.12 2.21 2.24 2.32 2.39
U: -1.69 -1.65 -1.61 -1.50 -1.37 -1.33 -1.18 -1.05 1.83 2.04 2.07 2.18 2.21 2.26 2.36 2.42
V: -1.84 -1.74 -1.64 -1.54 -1.47 -1.20 -1.09 -1.02 1.70 2.06 2.07 2.11 2.27 2.29 2.35 2.39
0.5 of the way from Γ to X: -1.75 -1.69 -1.58 -1.44 -1.35 -1.29 -1.17 -1.06 1.87 1.99 2.10 2.15 2.21 2.29 2.33 2.42
0.5 of the way from Y to Γ: -1.78 -1.72 -1.62 -1.47 -1.36 -1.25 -1.13 -1.02 1.84 2.00 2.12 2.17 2.20 2.26 2.32 2.40
0.5 of the way from Γ to Z: -1.76 -1.67 -1.63 -1.41 -1.36 -1.25 -1.19 -1.03 1.87 2.00 2.09 2.16 2.23 2.28 2.35 2.45
0.5 of the way from R to Γ: -1.77 -1.71 -1.67 -1.49 -1.38 -1.30 -1.13 -1.02 1.79 2.06 2.12 2.14 2.18 2.27 2.33 2.38
0.5 of the way from Γ to T: -1.75 -1.72 -1.64 -1.47 -1.40 -1.28 -1.16 -0.98 1.88 2.01 2.11 2.17 2.21 2.26 2.35 2.40
0.5 of the way from U to Γ: -1.74 -1.68 -1.63 -1.43 -1.34 -1.29 -1.17 -1.08 1.84 2.02 2.08 2.15 2.20 2.30 2.34 2.41
0.5 of the way from Γ to V: -1.80 -1.67 -1.62 -1.54 -1.39 -1.26 -1.11 -1.04 1.76 2.07 2.09 2.12 2.19 2.26 2.32 2.39
The density of states per eV and atom, smeared by 0.1 eV, against the energy in eV from the valence top. An orbital's share counts only what lies in the atoms' spheres. Energies with no states are left out. Columns: total, O p, S p, Mn d, up, down.
-8.0: 0.04 0.00 0.00 0.00 0.03 0.01
-7.8: 0.20 0.01 0.02 0.00 0.11 0.09
-7.6: 0.10 0.01 0.01 0.00 0.03 0.07
-7.4: 0.03 0.00 0.00 0.00 0.03 0.01
-7.2: 0.23 0.01 0.03 0.00 0.14 0.09
-7.0: 0.26 0.01 0.04 0.00 0.12 0.14
-6.8: 0.17 0.02 0.03 0.00 0.08 0.09
-6.6: 0.20 0.02 0.03 0.00 0.12 0.08
-6.4: 0.39 0.05 0.05 0.01 0.25 0.14
-6.2: 0.55 0.07 0.07 0.01 0.27 0.27
-6.0: 0.47 0.05 0.07 0.01 0.23 0.24
-5.8: 0.45 0.04 0.07 0.01 0.23 0.22
-5.6: 0.42 0.04 0.07 0.01 0.22 0.20
-5.4: 0.53 0.04 0.09 0.01 0.29 0.24
-5.2: 0.54 0.03 0.09 0.02 0.28 0.25
-5.0: 0.53 0.04 0.09 0.02 0.30 0.23
-4.8: 0.59 0.05 0.10 0.03 0.29 0.30
-4.6: 0.56 0.05 0.09 0.04 0.31 0.25
-4.4: 0.66 0.05 0.10 0.08 0.40 0.26
-4.2: 0.73 0.05 0.11 0.12 0.48 0.25
-4.0: 0.74 0.05 0.11 0.13 0.47 0.26
-3.8: 0.78 0.05 0.12 0.16 0.51 0.26
-3.6: 0.80 0.05 0.12 0.17 0.50 0.30
-3.4: 0.81 0.05 0.13 0.17 0.47 0.34
-3.2: 0.82 0.03 0.12 0.25 0.52 0.30
-3.0: 0.84 0.02 0.11 0.32 0.55 0.29
-2.8: 0.92 0.02 0.14 0.28 0.50 0.42
-2.6: 0.94 0.02 0.16 0.25 0.53 0.41
-2.4: 0.84 0.01 0.17 0.16 0.45 0.40
-2.2: 0.76 0.01 0.16 0.10 0.36 0.40
-2.0: 0.85 0.01 0.20 0.08 0.37 0.48
-1.8: 0.84 0.01 0.20 0.08 0.38 0.46
-1.6: 0.73 0.01 0.18 0.08 0.40 0.33
-1.4: 0.68 0.01 0.17 0.08 0.37 0.30
-1.2: 0.62 0.01 0.15 0.08 0.37 0.25
-1.0: 0.52 0.00 0.13 0.07 0.33 0.18
-0.8: 0.27 0.00 0.06 0.06 0.25 0.02
-0.6: 0.21 0.00 0.04 0.06 0.21 0.00
-0.4: 0.16 0.00 0.03 0.05 0.16 0.00
-0.2: 0.15 0.00 0.03 0.05 0.15 0.00
0.0: 0.10 0.00 0.02 0.03 0.10 0.00
0.2: 0.01 0.00 0.00 0.00 0.01 0.00
1.6: 0.01 0.00 0.00 0.00 0.00 0.01
1.8: 0.14 0.00 0.02 0.03 0.01 0.13
2.0: 0.43 0.00 0.04 0.15 0.11 0.32
2.2: 0.59 0.00 0.03 0.29 0.05 0.55
2.4: 0.56 0.00 0.03 0.28 0.06 0.50
2.6: 0.58 0.00 0.05 0.26 0.11 0.47
2.8: 0.55 0.00 0.04 0.28 0.08 0.47
3.0: 0.61 0.00 0.06 0.22 0.24 0.37
3.2: 0.72 0.00 0.07 0.26 0.21 0.50
3.4: 0.64 0.00 0.06 0.25 0.17 0.47
3.6: 0.45 0.00 0.04 0.13 0.18 0.27
3.8: 0.39 0.00 0.04 0.07 0.17 0.21
4.0: 0.50 0.00 0.04 0.06 0.26 0.24
4.2: 0.49 0.00 0.04 0.04 0.30 0.19
4.4: 0.53 0.00 0.05 0.03 0.32 0.21
4.6: 0.59 0.00 0.05 0.03 0.32 0.27
4.8: 0.58 0.00 0.05 0.03 0.28 0.29
5.0: 0.58 0.00 0.05 0.03 0.33 0.25
5.2: 0.62 0.00 0.05 0.03 0.32 0.29
5.4: 0.61 0.01 0.05 0.03 0.26 0.35
5.6: 0.62 0.01 0.04 0.03 0.27 0.35

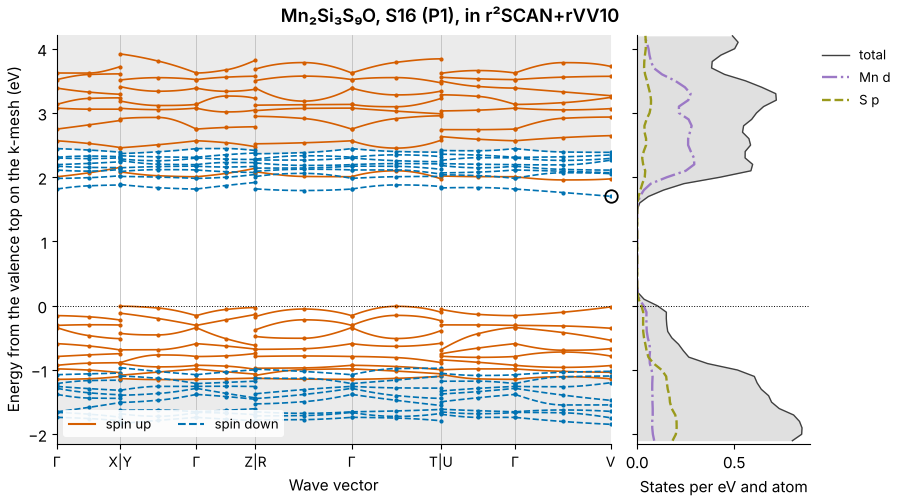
Bands and density of states of S16, in its cell of 30 atoms. The gap is 1.70 eV and indirect. The valence top lies at k = (-0.33, 0.33, 0.00) in the calculated cell's axes with most weight on Mn d, and the conduction bottom at V with most on Mn d. Dots are calculated levels and lines join them in order of energy; only 16 bands round the valence top were kept for each spin, and any others lie in the grey areas. A ring marks the conduction bottom.

S242, an ordered state, has 15 atoms in the cell that was calculated.
Its relaxation, from the learned potential's structure, with the volume in Å³/atom, the pressure in GPa, the largest force in eV/Å and the energy in meV/atom above the last step's:
21.999 +0.26 0.238 +1.50
22.441 -0.12 0.235 +2.19
21.797 +0.19 0.041 +0.18
21.757 +0.11 0.042 +0.05
21.801 +0.04 0.022 +0.01
21.784 +0.07 0.014 0.00
Relaxed:
P1; a 6.020, b 6.268, c 9.833, α 81.0, β 85.7, γ 63.1
Mn 0.249 0.694 0.380
Mn 0.513 0.152 0.325
Si 0.273 0.326 0.693
Si 0.023 0.669 0.870
Si 0.818 0.554 0.160
S 0.520 0.339 0.534
S 0.481 0.526 0.175
S 0.837 0.746 0.314
S 0.904 0.619 0.684
S 0.384 0.372 0.883
S 0.277 0.980 0.703
S 0.019 0.013 0.863
S 0.131 0.108 0.397
S 0.131 0.196 0.179
O 0.843 0.671 0.002
Mn has 4 or 5 S at 2.39–2.69 Å; Si has 4 S/O at 1.63–2.17 Å; S–S contacts of 2.09–2.14 Å.
By those neighbours, the Mn polyhedra share corners and edges with one another and form sheets; the Si polyhedra share corners and edges with one another and form isolated groups. All the bonds between cations and anions together form a three-dimensional network.

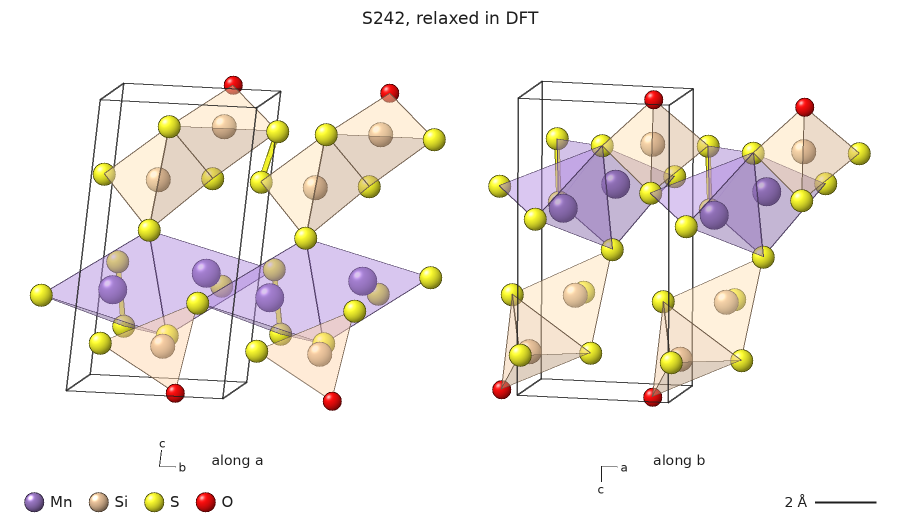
S242, relaxed in DFT, seen along a (left) and along b (right), with its conventional cell outlined. Polyhedra are drawn round Mn and Si.

Volume 21.78 Å³/atom. Energy +46.6 meV/atom above DFT's lowest, where the learned potential had +29.9 above its own lowest of these.
On the final k-mesh, 4×4×3, the largest force is 0.016 eV/Å.
The gap is 1.58 eV, and the smallest direct one 2.08 eV.
The valence top lies at X in the up spin, and is 50% S p and 46% Mn d. Its inverse masses along x, y and z are 0.40, 0.23 and 0.44 per electron mass.
The conduction bottom lies at X in the down spin, and is 82% Mn d, 8% Si s and 5% S p. Its inverse masses along x, y and z are 0.65, 0.40 and 0.25 per electron mass.
The net moment's size is 10.00 μB for the 15 atoms, with Mn 4.25 in the atoms' spheres.
The relaxation and the bands in r²SCAN+rVV10 took 1748 s on 16 CPU cores (AMD EPYC).
The bands nearest the valence top, in eV from it, for the up spin:
Γ: -1.91 -1.83 -1.64 -1.16 -0.90 -0.59 -0.44 -0.17 2.35 2.86 3.15 3.59 4.05 4.22 4.56 4.72
X: -1.80 -1.65 -1.44 -1.26 -0.87 -0.66 -0.55 0.00 2.08 2.97 3.47 3.60 3.96 4.09 4.25 4.70
Y: -1.84 -1.78 -1.65 -1.18 -0.89 -0.61 -0.53 -0.32 2.51 2.81 3.33 3.79 4.07 4.20 4.38 4.68
Z: -1.84 -1.51 -1.40 -1.25 -1.03 -0.89 -0.63 -0.12 2.45 2.62 3.18 3.36 3.52 4.07 4.24 4.54
R: -1.79 -1.61 -1.48 -1.06 -0.90 -0.73 -0.56 -0.22 2.45 2.92 3.44 3.61 3.96 4.02 4.22 4.67
T: -1.86 -1.65 -1.38 -1.22 -1.06 -0.96 -0.74 -0.24 2.42 2.96 3.11 3.38 3.65 4.33 4.49 4.65
U: -1.83 -1.59 -1.37 -1.08 -0.96 -0.61 -0.52 -0.09 2.50 2.77 3.38 3.53 3.92 4.01 4.31 4.53
V: -1.86 -1.64 -1.48 -1.25 -0.94 -0.70 -0.61 -0.08 2.39 2.83 3.52 3.79 4.02 4.20 4.24 4.39
0.25 of the way from Γ to X: -1.94 -1.81 -1.60 -1.18 -0.87 -0.63 -0.44 -0.14 2.31 2.88 3.21 3.62 4.05 4.18 4.53 4.76
0.5 of the way from Γ to X: -1.95 -1.78 -1.51 -1.24 -0.85 -0.71 -0.45 -0.08 2.21 2.95 3.22 3.84 4.00 4.14 4.37 4.70
0.75 of the way from Γ to X: -1.85 -1.73 -1.41 -1.30 -0.87 -0.70 -0.50 -0.02 2.12 2.97 3.34 3.77 4.02 4.08 4.27 4.66
0.25 of the way from Y to Γ: -1.87 -1.79 -1.65 -1.17 -0.88 -0.60 -0.53 -0.29 2.49 2.80 3.32 3.75 4.06 4.21 4.41 4.68
0.5 of the way from Y to Γ: -1.88 -1.83 -1.65 -1.17 -0.88 -0.59 -0.51 -0.23 2.44 2.80 3.28 3.66 4.06 4.23 4.47 4.68
0.75 of the way from Y to Γ: -1.88 -1.85 -1.65 -1.16 -0.89 -0.59 -0.46 -0.18 2.38 2.83 3.20 3.61 4.05 4.22 4.53 4.71
0.25 of the way from Γ to Z: -1.87 -1.78 -1.60 -1.17 -0.97 -0.64 -0.48 -0.16 2.37 2.89 3.26 3.54 3.95 4.12 4.50 4.83
0.5 of the way from Γ to Z: -1.86 -1.68 -1.52 -1.22 -1.07 -0.73 -0.56 -0.14 2.41 2.83 3.36 3.54 3.83 3.97 4.36 4.60
0.75 of the way from Γ to Z: -1.90 -1.58 -1.44 -1.22 -1.07 -0.83 -0.62 -0.12 2.44 2.70 3.22 3.46 3.64 4.04 4.27 4.51
0.25 of the way from R to Γ: -1.78 -1.61 -1.52 -1.09 -0.91 -0.73 -0.51 -0.21 2.44 2.93 3.41 3.75 3.84 4.05 4.32 4.63
0.5 of the way from R to Γ: -1.90 -1.70 -1.51 -1.14 -0.93 -0.65 -0.47 -0.18 2.41 2.94 3.41 3.68 3.84 4.16 4.36 4.54
0.75 of the way from R to Γ: -1.94 -1.80 -1.58 -1.14 -0.92 -0.58 -0.47 -0.17 2.37 2.90 3.23 3.62 3.97 4.20 4.53 4.60
0.25 of the way from Γ to T: -1.88 -1.76 -1.60 -1.18 -0.98 -0.64 -0.48 -0.18 2.37 2.88 3.33 3.56 3.94 4.10 4.51 4.78
0.5 of the way from Γ to T: -1.77 -1.76 -1.50 -1.26 -1.09 -0.76 -0.58 -0.21 2.40 2.89 3.38 3.67 3.90 3.94 4.40 4.50
0.75 of the way from Γ to T: -1.91 -1.66 -1.47 -1.24 -1.08 -0.89 -0.69 -0.23 2.41 2.92 3.21 3.48 3.71 4.25 4.42 4.61
0.25 of the way from U to Γ: -1.80 -1.63 -1.41 -1.11 -0.95 -0.62 -0.49 -0.09 2.48 2.81 3.42 3.57 3.90 4.04 4.26 4.51
0.5 of the way from U to Γ: -1.93 -1.71 -1.48 -1.14 -0.90 -0.62 -0.47 -0.11 2.42 2.87 3.35 3.74 3.80 4.19 4.31 4.50
0.75 of the way from U to Γ: -1.98 -1.82 -1.60 -1.13 -0.89 -0.59 -0.45 -0.15 2.36 2.86 3.23 3.60 4.01 4.21 4.56 4.59
0.25 of the way from Γ to V: -1.91 -1.80 -1.59 -1.18 -0.88 -0.63 -0.47 -0.16 2.34 2.91 3.18 3.63 4.04 4.18 4.48 4.78
0.5 of the way from Γ to V: -1.90 -1.79 -1.53 -1.24 -0.86 -0.70 -0.49 -0.15 2.33 2.90 3.28 3.87 3.99 4.12 4.34 4.69
0.75 of the way from Γ to V: -1.85 -1.75 -1.46 -1.28 -0.91 -0.71 -0.56 -0.11 2.36 2.85 3.46 3.85 4.09 4.14 4.24 4.44
The bands nearest the valence top, in eV from it, for the down spin:
Γ: -2.44 -2.23 -1.98 -1.94 -1.86 -1.57 -1.31 -0.47 1.74 2.02 2.24 2.33 2.46 2.66 2.86 2.89
X: -2.48 -2.29 -2.08 -1.82 -1.74 -1.53 -1.32 -0.56 1.58 1.84 2.25 2.42 2.50 2.60 2.70 2.88
Y: -2.35 -2.30 -2.10 -2.00 -1.87 -1.58 -1.33 -0.56 1.78 2.08 2.26 2.37 2.46 2.68 2.82 2.94
Z: -2.49 -2.37 -2.10 -1.79 -1.63 -1.42 -1.10 -0.91 1.76 2.02 2.19 2.44 2.49 2.55 2.66 2.81
R: -2.41 -2.28 -2.18 -1.95 -1.75 -1.46 -1.26 -0.67 1.85 2.02 2.23 2.33 2.59 2.68 2.82 2.88
T: -2.52 -2.30 -2.17 -2.03 -1.53 -1.43 -1.22 -1.02 1.79 2.00 2.18 2.45 2.55 2.59 2.75 2.86
U: -2.44 -2.25 -2.09 -1.80 -1.66 -1.48 -1.28 -0.57 1.81 2.11 2.24 2.31 2.58 2.62 2.80 2.90
V: -2.39 -2.18 -2.08 -1.94 -1.79 -1.48 -1.38 -0.75 1.60 2.07 2.30 2.35 2.47 2.62 2.72 2.88
0.25 of the way from Γ to X: -2.45 -2.26 -1.97 -1.94 -1.82 -1.58 -1.30 -0.48 1.75 1.97 2.24 2.34 2.45 2.65 2.85 2.88
0.5 of the way from Γ to X: -2.47 -2.32 -1.99 -1.91 -1.76 -1.58 -1.29 -0.51 1.73 1.87 2.24 2.37 2.43 2.64 2.77 2.90
0.75 of the way from Γ to X: -2.49 -2.33 -2.03 -1.85 -1.73 -1.55 -1.31 -0.55 1.63 1.84 2.25 2.40 2.46 2.62 2.70 2.89
0.25 of the way from Y to Γ: -2.38 -2.25 -2.13 -2.00 -1.86 -1.56 -1.34 -0.55 1.77 2.07 2.26 2.37 2.46 2.68 2.83 2.94
0.5 of the way from Y to Γ: -2.41 -2.20 -2.12 -1.97 -1.87 -1.54 -1.34 -0.52 1.76 2.05 2.26 2.35 2.45 2.67 2.84 2.92
0.75 of the way from Y to Γ: -2.43 -2.22 -2.03 -1.93 -1.88 -1.55 -1.32 -0.48 1.75 2.03 2.25 2.34 2.46 2.66 2.86 2.90
0.25 of the way from Γ to Z: -2.48 -2.21 -2.01 -1.92 -1.84 -1.57 -1.28 -0.53 1.78 2.01 2.19 2.33 2.48 2.67 2.82 2.88
0.5 of the way from Γ to Z: -2.51 -2.24 -2.10 -1.86 -1.73 -1.55 -1.20 -0.68 1.89 2.00 2.04 2.35 2.49 2.67 2.75 2.87
0.75 of the way from Γ to Z: -2.52 -2.33 -2.11 -1.80 -1.65 -1.47 -1.13 -0.83 1.82 2.01 2.12 2.38 2.49 2.59 2.71 2.85
0.25 of the way from R to Γ: -2.38 -2.28 -2.18 -1.93 -1.81 -1.49 -1.28 -0.64 1.85 2.00 2.21 2.38 2.57 2.64 2.85 2.91
0.5 of the way from R to Γ: -2.36 -2.28 -2.15 -1.96 -1.79 -1.61 -1.29 -0.57 1.83 2.00 2.20 2.41 2.51 2.64 2.84 2.96
0.75 of the way from R to Γ: -2.41 -2.22 -2.04 -2.00 -1.77 -1.63 -1.31 -0.50 1.77 2.01 2.22 2.36 2.48 2.66 2.86 2.90
0.25 of the way from Γ to T: -2.49 -2.18 -2.00 -1.94 -1.87 -1.57 -1.28 -0.56 1.78 2.01 2.19 2.33 2.49 2.67 2.82 2.88
0.5 of the way from Γ to T: -2.52 -2.18 -2.08 -1.89 -1.80 -1.57 -1.21 -0.75 1.87 2.01 2.06 2.39 2.53 2.70 2.73 2.89
0.75 of the way from Γ to T: -2.53 -2.25 -2.16 -1.96 -1.62 -1.50 -1.20 -0.94 1.83 2.01 2.10 2.44 2.55 2.63 2.73 2.89
0.25 of the way from U to Γ: -2.44 -2.27 -2.13 -1.82 -1.68 -1.54 -1.27 -0.55 1.82 2.08 2.19 2.38 2.54 2.62 2.81 2.96
0.5 of the way from U to Γ: -2.41 -2.25 -2.17 -1.88 -1.71 -1.65 -1.26 -0.52 1.83 2.02 2.19 2.39 2.49 2.63 2.81 2.94
0.75 of the way from U to Γ: -2.41 -2.22 -2.06 -1.95 -1.78 -1.62 -1.30 -0.48 1.77 2.02 2.21 2.36 2.47 2.65 2.85 2.90
0.25 of the way from Γ to V: -2.43 -2.29 -2.06 -1.91 -1.79 -1.58 -1.32 -0.49 1.75 1.98 2.23 2.34 2.45 2.66 2.86 2.87
0.5 of the way from Γ to V: -2.47 -2.35 -2.14 -1.91 -1.69 -1.58 -1.35 -0.57 1.75 1.94 2.22 2.37 2.44 2.65 2.78 2.88
0.75 of the way from Γ to V: -2.47 -2.26 -2.10 -1.90 -1.73 -1.51 -1.38 -0.69 1.65 2.02 2.26 2.38 2.46 2.63 2.71 2.90
The density of states per eV and atom, smeared by 0.1 eV, against the energy in eV from the valence top. An orbital's share counts only what lies in the atoms' spheres. Energies with no states are left out. Columns: total, O p, Si s, Si p, S p, Mn d, up, down.
-8.0: 0.01 0.00 0.00 0.00 0.00 0.00 0.01 0.00
-7.8: 0.29 0.01 0.06 0.00 0.03 0.00 0.19 0.10
-7.6: 0.34 0.01 0.07 0.00 0.04 0.00 0.13 0.21
-7.4: 0.03 0.00 0.01 0.00 0.00 0.00 0.01 0.02
-7.2: 0.17 0.01 0.02 0.00 0.02 0.00 0.14 0.03
-7.0: 0.39 0.02 0.05 0.01 0.05 0.00 0.18 0.21
-6.8: 0.10 0.00 0.01 0.00 0.01 0.00 0.01 0.09
-6.6: 0.15 0.02 0.00 0.01 0.02 0.00 0.11 0.05
-6.4: 0.52 0.08 0.01 0.04 0.07 0.01 0.31 0.21
-6.2: 0.74 0.12 0.02 0.06 0.09 0.01 0.39 0.35
-6.0: 0.53 0.10 0.01 0.05 0.06 0.01 0.21 0.32
-5.8: 0.32 0.03 0.00 0.02 0.05 0.01 0.20 0.12
-5.6: 0.45 0.02 0.00 0.03 0.08 0.01 0.27 0.18
-5.4: 0.52 0.02 0.00 0.04 0.10 0.01 0.27 0.25
-5.2: 0.62 0.03 0.00 0.04 0.11 0.03 0.35 0.27
-5.0: 0.62 0.04 0.00 0.04 0.11 0.04 0.35 0.26
-4.8: 0.62 0.05 0.00 0.03 0.11 0.04 0.32 0.31
-4.6: 0.58 0.06 0.00 0.03 0.10 0.04 0.25 0.33
-4.4: 0.55 0.06 0.00 0.02 0.09 0.07 0.33 0.22
-4.2: 0.65 0.07 0.00 0.02 0.10 0.10 0.42 0.23
-4.0: 0.76 0.06 0.00 0.02 0.12 0.16 0.53 0.23
-3.8: 0.89 0.05 0.00 0.02 0.13 0.22 0.62 0.27
-3.6: 0.73 0.03 0.00 0.02 0.12 0.15 0.43 0.29
-3.4: 0.72 0.02 0.00 0.02 0.12 0.15 0.38 0.33
-3.2: 0.80 0.02 0.00 0.02 0.13 0.21 0.48 0.32
-3.0: 0.95 0.02 0.00 0.02 0.15 0.27 0.55 0.40
-2.8: 1.00 0.01 0.00 0.02 0.16 0.32 0.62 0.37
-2.6: 0.88 0.01 0.00 0.02 0.16 0.23 0.51 0.37
-2.4: 0.87 0.01 0.00 0.02 0.18 0.15 0.44 0.43
-2.2: 0.75 0.01 0.00 0.01 0.17 0.10 0.35 0.41
-2.0: 0.71 0.01 0.00 0.01 0.16 0.09 0.37 0.34
-1.8: 0.74 0.01 0.00 0.01 0.17 0.09 0.40 0.34
-1.6: 0.64 0.01 0.00 0.01 0.15 0.08 0.33 0.32
-1.4: 0.50 0.00 0.00 0.00 0.12 0.07 0.22 0.28
-1.2: 0.46 0.00 0.00 0.00 0.10 0.09 0.28 0.18
-1.0: 0.32 0.00 0.00 0.00 0.07 0.07 0.28 0.04
-0.8: 0.45 0.00 0.00 0.00 0.10 0.08 0.34 0.12
-0.6: 0.49 0.00 0.00 0.00 0.12 0.07 0.34 0.15
-0.4: 0.15 0.00 0.00 0.00 0.04 0.02 0.11 0.03
-0.2: 0.21 0.00 0.00 0.00 0.05 0.05 0.21 0.00
0.0: 0.09 0.00 0.00 0.00 0.02 0.02 0.09 0.00
1.6: 0.08 0.00 0.00 0.00 0.00 0.04 0.00 0.08
1.8: 0.24 0.00 0.00 0.00 0.01 0.12 0.00 0.24
2.0: 0.34 0.00 0.00 0.00 0.03 0.15 0.01 0.33
2.2: 0.44 0.00 0.00 0.01 0.03 0.20 0.07 0.37
2.4: 0.69 0.00 0.01 0.01 0.07 0.27 0.19 0.50
2.6: 0.59 0.00 0.00 0.01 0.05 0.29 0.10 0.50
2.8: 0.73 0.00 0.01 0.01 0.08 0.31 0.19 0.54
3.0: 0.64 0.00 0.01 0.01 0.06 0.31 0.11 0.53
3.2: 0.37 0.00 0.01 0.01 0.03 0.15 0.09 0.28
3.4: 0.61 0.00 0.03 0.02 0.05 0.17 0.26 0.35
3.6: 0.68 0.00 0.04 0.02 0.06 0.20 0.25 0.43
3.8: 0.51 0.00 0.04 0.02 0.05 0.06 0.25 0.26
4.0: 0.48 0.00 0.04 0.03 0.04 0.03 0.25 0.23
4.2: 0.61 0.00 0.03 0.05 0.05 0.03 0.34 0.27
4.4: 0.54 0.00 0.02 0.05 0.04 0.02 0.32 0.22
4.6: 0.54 0.00 0.02 0.05 0.04 0.03 0.27 0.27
4.8: 0.48 0.00 0.01 0.04 0.03 0.02 0.23 0.25
5.0: 0.45 0.00 0.01 0.04 0.03 0.02 0.24 0.21
5.2: 0.54 0.01 0.01 0.04 0.04 0.03 0.26 0.28
5.4: 0.56 0.01 0.01 0.04 0.04 0.03 0.27 0.29
5.6: 0.58 0.01 0.01 0.04 0.04 0.02 0.30 0.27
5.8: 0.62 0.01 0.01 0.05 0.04 0.02 0.32 0.30

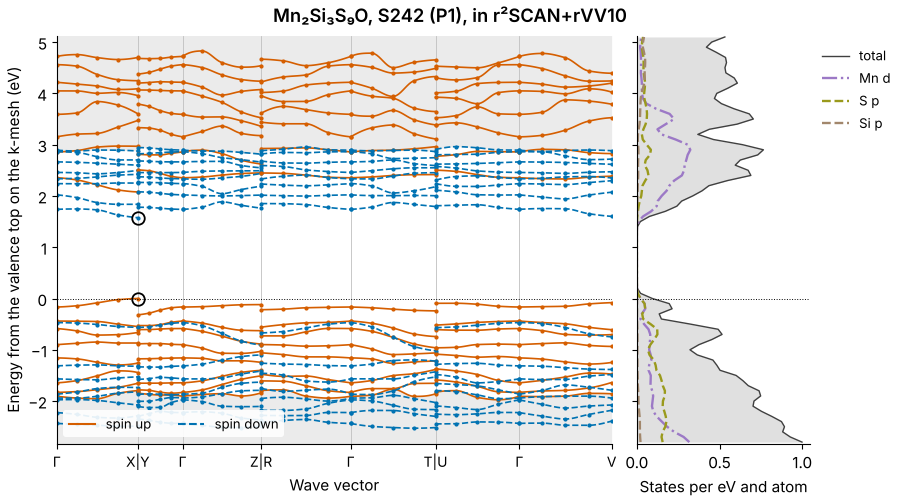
Bands and density of states of S242, in its cell of 15 atoms. The gap is 1.58 eV and between opposite spins. The valence top lies at X with most weight on S p, and the conduction bottom at X with most on Mn d. Dots are calculated levels and lines join them in order of energy; only 16 bands round the valence top were kept for each spin, and any others lie in the grey areas. Rings mark the band edges.

S473, an ordered state, has 15 atoms in the cell that was calculated.
Its relaxation, from the learned potential's structure, with the volume in Å³/atom, the pressure in GPa, the largest force in eV/Å and the energy in meV/atom above the last step's:
20.672 +0.33 0.412 +2.51
21.087 -0.15 0.408 +2.86
20.697 +0.15 0.243 +0.45
20.710 +0.08 0.026 +0.04
20.714 +0.06 0.014 0.00
Relaxed:
Cm; a 29.259, b 3.357, c 6.370, α 90.0, β 96.6, γ 90.0
Mn 2a 0.507 0.000 0.188
Mn 2a 0.906 0.000 0.374
Si 2a 0.595 0.500 0.017
Si 2a 0.794 0.500 0.220
Si 2a 0.695 0.500 0.367
S 2a 0.675 0.000 0.544
S 2a 0.571 0.000 0.822
S 2a 0.668 0.500 0.043
S 2a 0.970 0.000 0.961
S 2a 0.565 0.500 0.303
S 2a 0.852 0.500 0.454
S 2a 0.959 0.500 0.474
S 2a 0.790 0.000 0.009
S 2a 0.902 0.000 0.991
O 2a 0.750 0.500 0.359
Mn has 5 S at 2.33–2.45 Å; Si has 4 S/O at 1.63–2.16 Å; S–S contacts of 2.01 Å.
By those neighbours, the Mn polyhedra share corners and edges with one another and form chains; the Si polyhedra share corners with one another and form chains. All the bonds between cations and anions together form sheets.

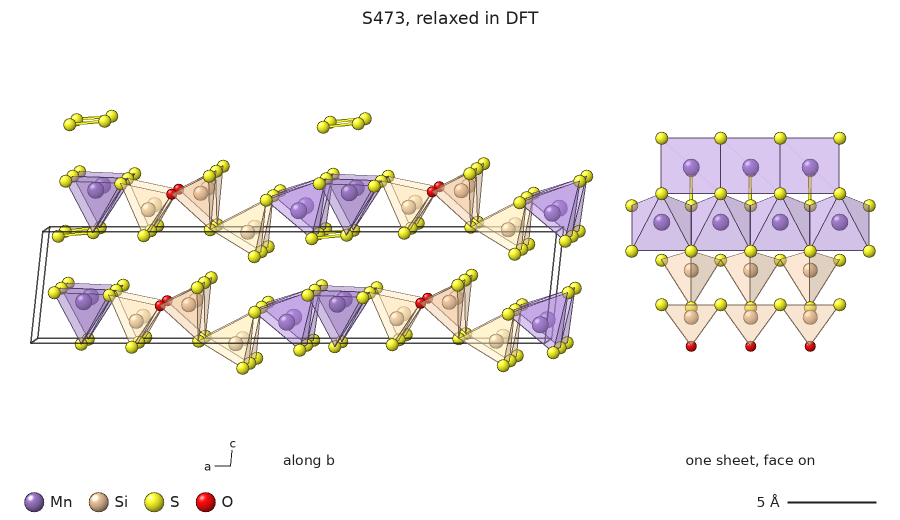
S473, relaxed in DFT, seen along b (left) and as one sheet, face on (right), with its conventional cell outlined. Polyhedra are drawn round Mn and Si.

Volume 20.71 Å³/atom. Energy 0.0 meV/atom above DFT's lowest, where the learned potential had +36.7 above its own lowest of these.
On the final k-mesh, 7×4×2, the largest force is 0.044 eV/Å.
The gap is 0.10 eV, and the smallest direct one 0.53 eV.
The valence top lies at Γ in the down spin, and is 61% S p and 38% Mn d. Its inverse masses along x, y and z are 0.00, 2.28 and 0.05 per electron mass.
The conduction bottom lies at k = (0.286, 0.000, 0.500) in the calculated cell's axes in the up spin, and is 66% Mn d, 28% S p and 3% S s. Its inverse masses along x, y and z are 0.07, 2.25 and 0.23 per electron mass.
The net moment's size is 8.00 μB for the 15 atoms, with S -0.06 to 0.01 and Mn 3.66 to 3.87 in the atoms' spheres.
The relaxation and the bands in r²SCAN+rVV10 took 2649 s on 16 CPU cores (Intel(R) Xeon(R) Processor).
The bands nearest the valence top, in eV from it, for the up spin:
Γ: -2.02 -1.93 -1.46 -1.01 -0.99 -0.61 -0.34 -0.28 1.08 1.54 1.76 1.94 2.22 2.95 3.51 3.75
C: -2.68 -2.58 -2.31 -2.06 -1.98 -1.87 -1.38 -0.82 0.57 0.74 2.72 2.97 3.14 3.21 3.49 3.79
C_2: -2.68 -2.58 -2.31 -2.06 -1.98 -1.87 -1.38 -0.82 0.57 0.74 2.72 2.97 3.14 3.21 3.49 3.79
Y_2: -2.02 -1.96 -1.44 -1.04 -0.96 -0.58 -0.34 -0.28 1.08 1.54 1.75 1.92 2.22 3.05 3.24 4.00
M_2: -2.09 -1.95 -1.80 -1.11 -1.11 -1.04 -0.33 -0.18 1.06 1.53 1.91 2.05 2.33 3.33 3.62 4.01
D: -2.74 -2.24 -2.11 -1.96 -1.89 -1.72 -1.04 -0.50 0.55 0.72 2.03 2.49 2.76 2.96 3.13 3.45
D_2: -2.74 -2.24 -2.11 -1.96 -1.89 -1.72 -1.04 -0.50 0.55 0.72 2.03 2.49 2.76 2.96 3.13 3.45
A: -2.07 -1.95 -1.83 -1.12 -1.09 -1.07 -0.33 -0.18 1.06 1.53 1.93 2.04 2.32 3.15 3.86 4.15
L_2: -2.74 -2.24 -2.11 -1.96 -1.89 -1.72 -1.04 -0.50 0.55 0.72 2.03 2.49 2.77 2.91 3.16 3.44
V_2: -2.67 -2.59 -2.31 -2.06 -1.97 -1.87 -1.38 -0.82 0.57 0.74 2.71 3.00 3.08 3.24 3.50 3.77
0.1 of the way from Γ to C: -2.11 -1.91 -1.43 -1.11 -1.08 -0.60 -0.43 -0.29 0.97 1.43 1.97 2.16 2.42 3.00 3.54 3.79
0.2 of the way from Γ to C: -2.20 -1.90 -1.40 -1.35 -1.30 -0.69 -0.59 -0.29 0.70 1.15 2.49 2.71 2.92 3.22 3.62 3.90
0.3 of the way from Γ to C: -2.24 -1.95 -1.64 -1.57 -1.38 -0.99 -0.60 -0.30 0.42 0.78 2.88 3.31 3.54 3.66 3.92 4.10
0.4 of the way from Γ to C: -2.31 -2.07 -1.81 -1.80 -1.46 -1.23 -0.65 -0.34 0.25 0.43 3.03 3.43 3.68 4.12 4.19 4.53
0.5 of the way from Γ to C: -2.39 -2.17 -2.01 -1.90 -1.66 -1.34 -0.75 -0.44 0.12 0.34 3.10 3.20 3.77 3.89 4.10 4.50
0.6 of the way from Γ to C: -2.44 -2.23 -2.19 -1.95 -1.84 -1.45 -0.93 -0.58 0.14 0.43 2.97 3.09 3.63 3.77 3.92 4.38
0.7 of the way from Γ to C: -2.50 -2.37 -2.25 -1.98 -1.94 -1.58 -1.13 -0.69 0.27 0.55 2.81 3.00 3.44 3.71 3.75 4.15
0.8 of the way from Γ to C: -2.58 -2.54 -2.27 -2.02 -1.95 -1.75 -1.28 -0.77 0.43 0.66 2.73 2.89 3.29 3.54 3.65 3.92
0.9 of the way from Γ to C: -2.64 -2.61 -2.30 -2.04 -1.96 -1.85 -1.36 -0.81 0.54 0.72 2.72 2.86 3.21 3.36 3.51 3.82
0.1 of the way from C_2 to Y_2: -2.65 -2.53 -2.27 -2.04 -1.99 -1.83 -1.34 -0.80 0.51 0.71 2.77 3.04 3.16 3.19 3.60 3.81
0.2 of the way from C_2 to Y_2: -2.56 -2.47 -2.20 -2.03 -1.99 -1.71 -1.25 -0.75 0.38 0.64 2.87 3.02 3.24 3.38 3.73 3.94
0.3 of the way from C_2 to Y_2: -2.53 -2.32 -2.13 -2.04 -1.94 -1.55 -1.09 -0.67 0.23 0.52 2.98 3.11 3.39 3.54 3.85 4.17
0.4 of the way from C_2 to Y_2: -2.52 -2.17 -2.06 -2.01 -1.82 -1.43 -0.90 -0.55 0.11 0.40 3.13 3.21 3.58 3.62 4.00 4.38
0.5 of the way from C_2 to Y_2: -2.45 -2.08 -1.96 -1.92 -1.63 -1.34 -0.73 -0.41 0.12 0.33 3.17 3.38 3.59 3.88 4.16 4.52
0.6 of the way from C_2 to Y_2: -2.33 -2.03 -1.85 -1.74 -1.43 -1.22 -0.63 -0.33 0.24 0.47 3.09 3.45 3.59 4.16 4.25 4.38
0.7 of the way from C_2 to Y_2: -2.24 -1.96 -1.65 -1.51 -1.35 -0.98 -0.58 -0.30 0.43 0.81 2.91 3.24 3.44 3.61 3.90 4.20
0.8 of the way from C_2 to Y_2: -2.21 -1.93 -1.39 -1.36 -1.25 -0.68 -0.56 -0.29 0.71 1.17 2.46 2.68 2.89 3.27 3.42 4.09
0.9 of the way from C_2 to Y_2: -2.12 -1.93 -1.41 -1.13 -1.05 -0.58 -0.43 -0.28 0.97 1.44 1.95 2.13 2.41 3.10 3.28 4.03
0.1 of the way from Y_2 to Γ: -2.02 -1.96 -1.44 -1.04 -0.96 -0.59 -0.34 -0.28 1.08 1.54 1.75 1.92 2.22 3.04 3.25 3.99
0.2 of the way from Y_2 to Γ: -2.02 -1.96 -1.44 -1.04 -0.97 -0.59 -0.34 -0.28 1.08 1.54 1.75 1.93 2.22 3.03 3.28 3.96
0.3 of the way from Y_2 to Γ: -2.02 -1.96 -1.44 -1.03 -0.97 -0.59 -0.34 -0.28 1.08 1.54 1.75 1.93 2.22 3.01 3.32 3.93
0.4 of the way from Y_2 to Γ: -2.02 -1.95 -1.44 -1.03 -0.97 -0.59 -0.34 -0.28 1.08 1.54 1.75 1.93 2.22 2.99 3.37 3.89
0.5 of the way from Y_2 to Γ: -2.02 -1.95 -1.44 -1.03 -0.97 -0.60 -0.34 -0.28 1.08 1.54 1.75 1.93 2.22 2.97 3.41 3.85
0.6 of the way from Y_2 to Γ: -2.02 -1.94 -1.45 -1.03 -0.98 -0.60 -0.34 -0.28 1.08 1.54 1.75 1.94 2.22 2.96 3.45 3.81
0.7 of the way from Y_2 to Γ: -2.02 -1.94 -1.45 -1.02 -0.98 -0.61 -0.34 -0.28 1.08 1.54 1.75 1.94 2.22 2.96 3.48 3.78
0.8 of the way from Y_2 to Γ: -2.02 -1.94 -1.45 -1.02 -0.99 -0.61 -0.34 -0.28 1.08 1.54 1.75 1.94 2.22 2.95 3.50 3.77
0.9 of the way from Y_2 to Γ: -2.02 -1.93 -1.46 -1.02 -0.99 -0.61 -0.34 -0.28 1.08 1.54 1.75 1.94 2.22 2.95 3.51 3.76
0.1 of the way from Γ to M_2: -2.01 -1.94 -1.46 -1.02 -0.99 -0.62 -0.35 -0.28 1.08 1.54 1.76 1.95 2.22 2.96 3.51 3.78
0.2 of the way from Γ to M_2: -2.01 -1.98 -1.48 -1.03 -0.99 -0.63 -0.38 -0.28 1.08 1.54 1.77 1.96 2.23 2.98 3.52 3.84
0.3 of the way from Γ to M_2: -2.03 -2.00 -1.50 -1.04 -1.00 -0.68 -0.39 -0.29 1.08 1.54 1.80 1.97 2.25 3.01 3.53 3.93
0.4 of the way from Γ to M_2: -2.09 -1.99 -1.53 -1.05 -1.01 -0.75 -0.37 -0.29 1.07 1.53 1.82 1.99 2.27 3.05 3.54 4.04
0.5 of the way from Γ to M_2: -2.13 -1.98 -1.56 -1.07 -1.01 -0.85 -0.34 -0.30 1.07 1.53 1.85 2.00 2.29 3.11 3.55 4.12
0.6 of the way from Γ to M_2: -2.15 -1.97 -1.61 -1.08 -1.02 -0.94 -0.31 -0.29 1.07 1.53 1.87 2.01 2.30 3.17 3.56 4.17
0.7 of the way from Γ to M_2: -2.14 -1.97 -1.66 -1.09 -1.03 -1.02 -0.32 -0.25 1.06 1.53 1.89 2.03 2.32 3.24 3.57 4.15
0.8 of the way from Γ to M_2: -2.12 -1.96 -1.73 -1.10 -1.07 -1.04 -0.32 -0.21 1.06 1.53 1.90 2.04 2.33 3.29 3.58 4.10
0.9 of the way from Γ to M_2: -2.10 -1.95 -1.77 -1.11 -1.10 -1.04 -0.33 -0.18 1.06 1.53 1.91 2.04 2.33 3.32 3.61 4.04
0.1 of the way from M_2 to D: -2.09 -2.02 -1.78 -1.21 -1.13 -1.07 -0.43 -0.15 0.96 1.43 2.11 2.26 2.53 3.35 3.65 4.04
0.2 of the way from M_2 to D: -2.15 -2.08 -1.74 -1.41 -1.31 -1.04 -0.65 -0.14 0.74 1.18 2.62 2.82 3.05 3.42 3.75 4.11
0.3 of the way from M_2 to D: -2.26 -2.09 -1.79 -1.62 -1.51 -1.04 -0.85 -0.17 0.50 0.84 3.17 3.35 3.54 3.68 4.05 4.24
0.4 of the way from M_2 to D: -2.35 -2.14 -1.94 -1.80 -1.60 -1.13 -0.91 -0.25 0.30 0.57 3.29 3.46 3.64 3.95 4.05 4.37
0.5 of the way from M_2 to D: -2.41 -2.23 -1.98 -1.97 -1.69 -1.23 -0.87 -0.39 0.17 0.47 3.02 3.47 3.55 3.67 3.94 4.24
0.6 of the way from M_2 to D: -2.44 -2.25 -2.12 -1.95 -1.78 -1.35 -0.82 -0.55 0.19 0.48 2.71 3.26 3.33 3.40 3.83 4.05
0.7 of the way from M_2 to D: -2.47 -2.26 -2.19 -1.92 -1.85 -1.51 -0.86 -0.60 0.30 0.55 2.45 2.94 3.06 3.24 3.62 3.93
0.8 of the way from M_2 to D: -2.55 -2.28 -2.17 -1.93 -1.85 -1.66 -0.94 -0.56 0.43 0.62 2.24 2.70 2.88 3.10 3.37 3.72
0.9 of the way from M_2 to D: -2.67 -2.25 -2.14 -1.95 -1.87 -1.72 -1.01 -0.52 0.52 0.69 2.09 2.56 2.78 3.00 3.18 3.52
0.1 of the way from D_2 to A: -2.66 -2.25 -2.07 -1.98 -1.88 -1.72 -1.02 -0.51 0.52 0.70 2.09 2.48 2.80 2.96 3.19 3.54
0.2 of the way from D_2 to A: -2.53 -2.28 -2.04 -1.98 -1.87 -1.67 -0.96 -0.55 0.43 0.63 2.23 2.58 2.90 3.03 3.36 3.76
0.3 of the way from D_2 to A: -2.44 -2.27 -2.08 -1.96 -1.88 -1.53 -0.87 -0.59 0.30 0.55 2.42 2.83 3.08 3.16 3.61 4.01
0.4 of the way from D_2 to A: -2.40 -2.25 -2.09 -1.97 -1.81 -1.37 -0.82 -0.56 0.18 0.49 2.65 3.17 3.30 3.36 3.88 4.12
0.5 of the way from D_2 to A: -2.37 -2.24 -2.03 -1.92 -1.72 -1.25 -0.87 -0.40 0.15 0.47 2.90 3.44 3.54 3.68 4.07 4.20
0.6 of the way from D_2 to A: -2.32 -2.19 -1.94 -1.77 -1.63 -1.15 -0.91 -0.26 0.28 0.56 3.08 3.54 3.78 3.96 4.14 4.33
0.7 of the way from D_2 to A: -2.25 -2.12 -1.76 -1.59 -1.57 -1.05 -0.86 -0.18 0.48 0.83 3.06 3.32 3.68 3.76 4.16 4.25
0.8 of the way from D_2 to A: -2.15 -2.08 -1.74 -1.39 -1.35 -1.05 -0.66 -0.14 0.73 1.17 2.65 2.81 3.03 3.33 3.95 4.20
0.9 of the way from D_2 to A: -2.07 -2.02 -1.80 -1.18 -1.17 -1.07 -0.43 -0.15 0.96 1.43 2.13 2.26 2.52 3.18 3.88 4.17
0.1 of the way from A to Γ: -2.09 -1.95 -1.80 -1.11 -1.09 -1.07 -0.33 -0.18 1.06 1.53 1.93 2.04 2.32 3.14 3.85 4.15
0.2 of the way from A to Γ: -2.13 -1.96 -1.74 -1.08 -1.08 -1.06 -0.32 -0.21 1.06 1.53 1.92 2.04 2.32 3.13 3.84 4.14
0.3 of the way from A to Γ: -2.17 -1.97 -1.67 -1.07 -1.05 -1.03 -0.32 -0.25 1.06 1.53 1.90 2.03 2.31 3.12 3.81 4.12
0.4 of the way from A to Γ: -2.19 -1.97 -1.61 -1.06 -1.04 -0.95 -0.31 -0.29 1.07 1.53 1.88 2.02 2.30 3.09 3.76 4.10
0.5 of the way from A to Γ: -2.16 -1.98 -1.57 -1.05 -1.03 -0.86 -0.33 -0.30 1.07 1.53 1.85 2.00 2.29 3.06 3.70 4.05
0.6 of the way from A to Γ: -2.10 -1.99 -1.53 -1.04 -1.02 -0.76 -0.37 -0.29 1.07 1.54 1.83 1.99 2.27 3.03 3.64 3.98
0.7 of the way from A to Γ: -2.04 -2.00 -1.50 -1.03 -1.01 -0.68 -0.38 -0.29 1.08 1.54 1.80 1.97 2.25 3.00 3.58 3.90
0.8 of the way from A to Γ: -2.01 -1.98 -1.48 -1.02 -1.00 -0.64 -0.37 -0.28 1.08 1.54 1.78 1.96 2.23 2.98 3.54 3.82
0.9 of the way from A to Γ: -2.01 -1.94 -1.46 -1.02 -0.99 -0.62 -0.35 -0.28 1.08 1.54 1.76 1.95 2.22 2.96 3.52 3.77
0.1 of the way from L_2 to Γ: -2.66 -2.25 -2.13 -1.95 -1.88 -1.72 -1.03 -0.52 0.52 0.69 2.11 2.53 2.81 2.95 3.23 3.52
0.2 of the way from L_2 to Γ: -2.54 -2.30 -2.17 -1.91 -1.89 -1.67 -0.98 -0.56 0.43 0.62 2.31 2.65 2.93 3.05 3.45 3.75
0.3 of the way from L_2 to Γ: -2.46 -2.33 -2.17 -1.94 -1.84 -1.54 -0.92 -0.59 0.30 0.54 2.53 2.86 3.12 3.22 3.70 4.02
0.4 of the way from L_2 to Γ: -2.43 -2.28 -2.12 -1.96 -1.74 -1.40 -0.82 -0.56 0.18 0.46 2.76 3.11 3.35 3.46 3.90 4.20
0.5 of the way from L_2 to Γ: -2.40 -2.19 -2.01 -1.93 -1.60 -1.32 -0.73 -0.46 0.14 0.41 2.99 3.26 3.56 3.76 4.01 4.36
0.6 of the way from L_2 to Γ: -2.36 -2.09 -1.85 -1.80 -1.45 -1.22 -0.68 -0.36 0.26 0.50 3.06 3.40 3.66 4.00 4.12 4.42
0.7 of the way from L_2 to Γ: -2.31 -1.99 -1.65 -1.57 -1.38 -1.00 -0.63 -0.32 0.45 0.80 2.91 3.29 3.56 3.65 3.90 4.14
0.8 of the way from L_2 to Γ: -2.23 -1.94 -1.43 -1.33 -1.30 -0.70 -0.60 -0.30 0.72 1.16 2.49 2.71 2.93 3.23 3.63 3.95
0.9 of the way from L_2 to Γ: -2.11 -1.92 -1.44 -1.11 -1.08 -0.61 -0.43 -0.29 0.97 1.43 1.97 2.16 2.42 3.00 3.55 3.81
0.1 of the way from Γ to V_2: -2.11 -1.91 -1.43 -1.11 -1.08 -0.60 -0.43 -0.29 0.97 1.43 1.97 2.15 2.42 3.00 3.54 3.79
0.2 of the way from Γ to V_2: -2.20 -1.90 -1.40 -1.35 -1.29 -0.68 -0.58 -0.29 0.71 1.16 2.48 2.70 2.91 3.21 3.61 3.90
0.3 of the way from Γ to V_2: -2.24 -1.94 -1.63 -1.56 -1.37 -0.98 -0.60 -0.30 0.43 0.79 2.87 3.29 3.53 3.62 3.90 4.09
0.4 of the way from Γ to V_2: -2.31 -2.06 -1.80 -1.79 -1.45 -1.22 -0.65 -0.34 0.25 0.45 3.03 3.44 3.67 4.12 4.20 4.50
0.5 of the way from Γ to V_2: -2.40 -2.16 -1.99 -1.90 -1.64 -1.34 -0.74 -0.43 0.12 0.34 3.10 3.23 3.76 3.90 4.11 4.51
0.6 of the way from Γ to V_2: -2.45 -2.23 -2.15 -1.95 -1.83 -1.44 -0.91 -0.57 0.13 0.41 3.01 3.12 3.63 3.74 3.95 4.38
0.7 of the way from Γ to V_2: -2.50 -2.36 -2.22 -1.98 -1.95 -1.57 -1.11 -0.69 0.25 0.54 2.85 3.04 3.43 3.65 3.80 4.17
0.8 of the way from Γ to V_2: -2.56 -2.51 -2.26 -2.01 -1.97 -1.73 -1.26 -0.76 0.41 0.65 2.77 2.95 3.28 3.47 3.70 3.93
0.9 of the way from Γ to V_2: -2.65 -2.57 -2.29 -2.04 -1.98 -1.84 -1.35 -0.80 0.53 0.72 2.73 2.93 3.19 3.29 3.57 3.81
The bands nearest the valence top, in eV from it, for the down spin:
Γ: -2.30 -2.24 -2.04 -1.81 -1.68 -1.22 -1.00 0.00 0.93 1.14 1.60 1.74 1.89 2.00 2.06 2.10
C: -3.17 -3.04 -2.86 -2.36 -2.10 -2.05 -1.94 -1.56 1.29 1.51 1.59 1.82 1.89 2.23 2.47 2.60
C_2: -3.17 -3.04 -2.86 -2.36 -2.10 -2.05 -1.94 -1.56 1.29 1.51 1.59 1.82 1.89 2.23 2.47 2.60
Y_2: -2.30 -2.20 -2.07 -1.81 -1.67 -1.18 -1.00 0.00 0.94 1.13 1.62 1.76 1.86 1.94 2.00 2.14
M_2: -2.75 -2.50 -2.11 -1.84 -1.73 -1.54 -1.07 -0.02 0.96 1.16 1.76 1.85 1.99 2.02 2.06 2.16
D: -3.00 -2.82 -2.49 -2.35 -2.15 -2.02 -1.73 -1.52 1.13 1.52 1.66 1.79 2.02 2.19 2.24 2.41
D_2: -3.00 -2.82 -2.49 -2.35 -2.15 -2.02 -1.73 -1.52 1.13 1.52 1.66 1.79 2.02 2.19 2.24 2.41
A: -2.74 -2.48 -2.19 -1.84 -1.73 -1.56 -1.07 -0.02 0.96 1.18 1.75 1.83 2.02 2.03 2.11 2.16
L_2: -3.00 -2.82 -2.50 -2.35 -2.15 -2.02 -1.73 -1.52 1.13 1.52 1.66 1.79 2.03 2.19 2.24 2.41
V_2: -3.17 -3.04 -2.86 -2.36 -2.10 -2.05 -1.93 -1.56 1.29 1.51 1.59 1.82 1.89 2.23 2.47 2.60
0.1 of the way from Γ to C: -2.29 -2.25 -2.06 -1.90 -1.79 -1.22 -1.10 -0.08 0.98 1.20 1.66 1.78 1.94 1.99 2.11 2.15
0.2 of the way from Γ to C: -2.32 -2.30 -2.23 -2.09 -1.94 -1.35 -1.21 -0.28 1.11 1.32 1.67 1.82 1.88 1.96 2.16 2.29
0.3 of the way from Γ to C: -2.52 -2.38 -2.31 -2.21 -2.00 -1.63 -1.25 -0.57 1.23 1.44 1.61 1.83 1.84 1.97 2.11 2.39
0.4 of the way from Γ to C: -2.63 -2.41 -2.38 -2.26 -2.11 -1.82 -1.32 -0.90 1.33 1.51 1.58 1.81 1.86 1.99 2.03 2.43
0.5 of the way from Γ to C: -2.76 -2.48 -2.38 -2.33 -2.20 -1.92 -1.40 -1.22 1.40 1.52 1.59 1.79 1.89 1.99 2.04 2.48
0.6 of the way from Γ to C: -2.84 -2.60 -2.44 -2.37 -2.23 -1.98 -1.50 -1.47 1.40 1.54 1.59 1.80 1.89 2.02 2.15 2.54
0.7 of the way from Γ to C: -2.92 -2.75 -2.59 -2.35 -2.18 -2.02 -1.70 -1.53 1.35 1.55 1.57 1.81 1.88 2.10 2.28 2.60
0.8 of the way from Γ to C: -3.03 -2.91 -2.73 -2.35 -2.10 -2.06 -1.84 -1.56 1.32 1.53 1.58 1.82 1.88 2.17 2.41 2.60
0.9 of the way from Γ to C: -3.14 -3.01 -2.83 -2.36 -2.09 -2.06 -1.91 -1.56 1.30 1.51 1.59 1.82 1.89 2.22 2.48 2.57
0.1 of the way from C_2 to Y_2: -3.09 -3.00 -2.81 -2.33 -2.11 -2.06 -1.92 -1.56 1.29 1.53 1.60 1.82 1.87 2.22 2.48 2.57
0.2 of the way from C_2 to Y_2: -3.00 -2.88 -2.71 -2.28 -2.19 -2.08 -1.82 -1.55 1.30 1.56 1.59 1.82 1.86 2.17 2.41 2.58
0.3 of the way from C_2 to Y_2: -2.92 -2.75 -2.57 -2.31 -2.19 -2.09 -1.67 -1.52 1.34 1.56 1.60 1.80 1.88 2.10 2.28 2.58
0.4 of the way from C_2 to Y_2: -2.84 -2.62 -2.44 -2.38 -2.14 -2.07 -1.47 -1.44 1.39 1.53 1.62 1.79 1.89 2.02 2.14 2.53
0.5 of the way from C_2 to Y_2: -2.79 -2.52 -2.40 -2.32 -2.12 -1.99 -1.37 -1.17 1.40 1.50 1.61 1.80 1.89 1.99 2.04 2.47
0.6 of the way from C_2 to Y_2: -2.72 -2.44 -2.36 -2.24 -2.06 -1.86 -1.28 -0.86 1.34 1.48 1.61 1.82 1.85 1.97 2.04 2.43
0.7 of the way from C_2 to Y_2: -2.58 -2.36 -2.32 -2.18 -2.01 -1.63 -1.21 -0.55 1.23 1.43 1.64 1.83 1.84 1.95 2.11 2.40
0.8 of the way from C_2 to Y_2: -2.33 -2.26 -2.23 -2.08 -1.95 -1.34 -1.18 -0.27 1.11 1.31 1.68 1.84 1.88 1.94 2.15 2.29
0.9 of the way from C_2 to Y_2: -2.30 -2.21 -2.09 -1.91 -1.78 -1.18 -1.09 -0.07 0.99 1.19 1.66 1.81 1.92 1.97 2.08 2.11
0.1 of the way from Y_2 to Γ: -2.30 -2.20 -2.07 -1.81 -1.67 -1.19 -1.00 0.00 0.94 1.13 1.62 1.76 1.86 1.94 2.00 2.14
0.2 of the way from Y_2 to Γ: -2.30 -2.20 -2.07 -1.81 -1.67 -1.19 -1.00 0.00 0.94 1.13 1.61 1.76 1.86 1.95 2.00 2.14
0.3 of the way from Y_2 to Γ: -2.30 -2.20 -2.07 -1.81 -1.67 -1.19 -1.00 0.00 0.94 1.13 1.61 1.75 1.87 1.95 2.00 2.14
0.4 of the way from Y_2 to Γ: -2.30 -2.21 -2.06 -1.81 -1.68 -1.20 -1.00 0.00 0.94 1.13 1.61 1.75 1.88 1.97 2.00 2.14
0.5 of the way from Y_2 to Γ: -2.30 -2.22 -2.06 -1.81 -1.68 -1.20 -1.00 0.00 0.93 1.13 1.61 1.75 1.88 1.98 2.00 2.14
0.6 of the way from Y_2 to Γ: -2.30 -2.22 -2.05 -1.81 -1.68 -1.21 -1.00 0.00 0.93 1.13 1.60 1.74 1.89 2.00 2.00 2.14
0.7 of the way from Y_2 to Γ: -2.30 -2.23 -2.05 -1.81 -1.68 -1.21 -1.00 0.00 0.93 1.13 1.60 1.74 1.89 2.00 2.02 2.14
0.8 of the way from Y_2 to Γ: -2.30 -2.23 -2.04 -1.81 -1.68 -1.22 -1.00 0.00 0.93 1.13 1.60 1.74 1.89 2.00 2.03 2.13
0.9 of the way from Y_2 to Γ: -2.30 -2.24 -2.04 -1.81 -1.68 -1.22 -1.00 0.00 0.93 1.14 1.60 1.74 1.89 2.00 2.05 2.11
0.1 of the way from Γ to M_2: -2.31 -2.26 -2.05 -1.81 -1.68 -1.23 -1.01 0.00 0.93 1.14 1.60 1.74 1.90 2.00 2.06 2.11
0.2 of the way from Γ to M_2: -2.36 -2.33 -2.07 -1.81 -1.68 -1.25 -1.01 0.00 0.94 1.14 1.62 1.75 1.90 2.00 2.07 2.13
0.3 of the way from Γ to M_2: -2.43 -2.39 -2.11 -1.81 -1.69 -1.29 -1.02 0.00 0.94 1.14 1.64 1.75 1.91 2.00 2.07 2.14
0.4 of the way from Γ to M_2: -2.51 -2.44 -2.14 -1.82 -1.70 -1.33 -1.03 -0.01 0.95 1.15 1.66 1.76 1.93 2.01 2.08 2.15
0.5 of the way from Γ to M_2: -2.58 -2.47 -2.15 -1.82 -1.71 -1.38 -1.04 -0.01 0.95 1.15 1.69 1.78 1.94 2.01 2.08 2.15
0.6 of the way from Γ to M_2: -2.64 -2.48 -2.15 -1.83 -1.71 -1.43 -1.05 -0.01 0.95 1.16 1.72 1.79 1.96 2.02 2.08 2.15
0.7 of the way from Γ to M_2: -2.69 -2.49 -2.14 -1.83 -1.72 -1.47 -1.06 -0.02 0.96 1.16 1.74 1.81 1.97 2.02 2.07 2.16
0.8 of the way from Γ to M_2: -2.72 -2.50 -2.13 -1.83 -1.73 -1.51 -1.07 -0.02 0.96 1.16 1.75 1.83 1.98 2.02 2.06 2.16
0.9 of the way from Γ to M_2: -2.74 -2.50 -2.12 -1.84 -1.73 -1.53 -1.07 -0.02 0.96 1.16 1.76 1.84 1.99 2.02 2.06 2.16
0.1 of the way from M_2 to D: -2.71 -2.50 -2.09 -1.94 -1.84 -1.53 -1.16 -0.09 1.01 1.22 1.77 1.89 2.00 2.06 2.13 2.25
0.2 of the way from M_2 to D: -2.68 -2.50 -2.19 -2.15 -2.00 -1.54 -1.36 -0.29 1.12 1.35 1.74 1.87 2.00 2.03 2.22 2.52
0.3 of the way from M_2 to D: -2.68 -2.59 -2.47 -2.35 -2.01 -1.68 -1.50 -0.56 1.25 1.46 1.70 1.84 1.93 2.04 2.22 2.53
0.4 of the way from M_2 to D: -2.81 -2.67 -2.58 -2.41 -2.06 -1.88 -1.54 -0.86 1.35 1.52 1.68 1.83 1.91 2.03 2.23 2.47
0.5 of the way from M_2 to D: -2.85 -2.73 -2.58 -2.44 -2.11 -1.98 -1.58 -1.15 1.36 1.57 1.68 1.79 1.97 2.04 2.27 2.44
0.6 of the way from M_2 to D: -2.90 -2.71 -2.57 -2.44 -2.13 -2.03 -1.64 -1.38 1.30 1.61 1.68 1.76 2.00 2.11 2.31 2.44
0.7 of the way from M_2 to D: -2.98 -2.70 -2.53 -2.41 -2.14 -2.04 -1.72 -1.48 1.23 1.60 1.68 1.76 2.04 2.19 2.30 2.47
0.8 of the way from M_2 to D: -3.03 -2.73 -2.49 -2.38 -2.12 -2.07 -1.75 -1.51 1.17 1.56 1.67 1.75 2.11 2.16 2.27 2.46
0.9 of the way from M_2 to D: -3.02 -2.78 -2.48 -2.36 -2.13 -2.06 -1.75 -1.52 1.14 1.53 1.67 1.77 2.07 2.17 2.24 2.42
0.1 of the way from D_2 to A: -3.01 -2.83 -2.49 -2.35 -2.17 -2.00 -1.74 -1.52 1.14 1.52 1.66 1.78 2.08 2.15 2.26 2.38
0.2 of the way from D_2 to A: -3.03 -2.80 -2.49 -2.35 -2.20 -1.99 -1.75 -1.51 1.17 1.55 1.67 1.76 2.08 2.18 2.28 2.45
0.3 of the way from D_2 to A: -2.94 -2.78 -2.51 -2.37 -2.21 -2.00 -1.71 -1.48 1.22 1.59 1.67 1.76 2.02 2.18 2.31 2.53
0.4 of the way from D_2 to A: -2.85 -2.78 -2.54 -2.42 -2.19 -2.00 -1.64 -1.39 1.29 1.62 1.66 1.77 1.98 2.10 2.32 2.48
0.5 of the way from D_2 to A: -2.82 -2.75 -2.54 -2.46 -2.14 -1.98 -1.58 -1.17 1.35 1.59 1.66 1.78 1.96 2.03 2.28 2.45
0.6 of the way from D_2 to A: -2.77 -2.72 -2.53 -2.45 -2.06 -1.90 -1.55 -0.88 1.35 1.54 1.66 1.82 1.90 2.04 2.23 2.47
0.7 of the way from D_2 to A: -2.76 -2.57 -2.47 -2.38 -2.02 -1.70 -1.51 -0.57 1.26 1.48 1.68 1.83 1.92 2.06 2.22 2.53
0.8 of the way from D_2 to A: -2.72 -2.49 -2.21 -2.16 -2.04 -1.55 -1.37 -0.30 1.14 1.36 1.73 1.87 1.99 2.05 2.22 2.50
0.9 of the way from D_2 to A: -2.72 -2.48 -2.15 -1.94 -1.85 -1.55 -1.16 -0.10 1.01 1.23 1.76 1.89 2.00 2.06 2.16 2.27
0.1 of the way from A to Γ: -2.73 -2.48 -2.19 -1.84 -1.73 -1.55 -1.07 -0.02 0.96 1.18 1.75 1.83 2.02 2.02 2.11 2.16
0.2 of the way from A to Γ: -2.73 -2.48 -2.21 -1.83 -1.73 -1.52 -1.07 -0.02 0.96 1.17 1.75 1.81 2.01 2.02 2.10 2.16
0.3 of the way from A to Γ: -2.71 -2.48 -2.23 -1.83 -1.72 -1.48 -1.06 -0.02 0.96 1.17 1.74 1.79 2.00 2.02 2.09 2.15
0.4 of the way from A to Γ: -2.67 -2.49 -2.23 -1.83 -1.71 -1.43 -1.05 -0.01 0.95 1.17 1.73 1.77 1.99 2.02 2.07 2.15
0.5 of the way from A to Γ: -2.61 -2.49 -2.21 -1.82 -1.71 -1.37 -1.04 -0.01 0.95 1.16 1.70 1.76 1.97 2.01 2.06 2.15
0.6 of the way from A to Γ: -2.54 -2.45 -2.17 -1.82 -1.70 -1.33 -1.03 -0.01 0.94 1.15 1.67 1.75 1.95 2.01 2.05 2.15
0.7 of the way from A to Γ: -2.45 -2.39 -2.12 -1.81 -1.69 -1.28 -1.02 0.00 0.94 1.15 1.64 1.74 1.93 2.01 2.04 2.14
0.8 of the way from A to Γ: -2.37 -2.31 -2.08 -1.81 -1.68 -1.25 -1.01 0.00 0.93 1.14 1.62 1.74 1.91 2.00 2.05 2.14
0.9 of the way from A to Γ: -2.31 -2.26 -2.05 -1.81 -1.68 -1.23 -1.01 0.00 0.93 1.14 1.60 1.74 1.90 2.00 2.06 2.12
0.1 of the way from L_2 to Γ: -3.02 -2.81 -2.50 -2.37 -2.14 -2.03 -1.75 -1.52 1.14 1.53 1.66 1.78 2.10 2.15 2.25 2.40
0.2 of the way from L_2 to Γ: -3.02 -2.78 -2.50 -2.40 -2.13 -2.04 -1.75 -1.52 1.19 1.55 1.66 1.77 2.09 2.19 2.27 2.49
0.3 of the way from L_2 to Γ: -2.93 -2.74 -2.49 -2.40 -2.13 -2.04 -1.69 -1.50 1.26 1.59 1.66 1.77 2.02 2.20 2.22 2.55
0.4 of the way from L_2 to Γ: -2.85 -2.68 -2.46 -2.39 -2.17 -2.00 -1.57 -1.41 1.33 1.60 1.65 1.77 1.97 2.10 2.17 2.51
0.5 of the way from L_2 to Γ: -2.79 -2.61 -2.43 -2.35 -2.17 -1.93 -1.46 -1.19 1.37 1.56 1.64 1.79 1.94 2.02 2.12 2.47
0.6 of the way from L_2 to Γ: -2.70 -2.54 -2.41 -2.31 -2.10 -1.81 -1.37 -0.89 1.33 1.52 1.62 1.81 1.87 2.01 2.09 2.46
0.7 of the way from L_2 to Γ: -2.58 -2.45 -2.38 -2.23 -2.03 -1.61 -1.29 -0.56 1.23 1.45 1.63 1.82 1.86 2.00 2.13 2.41
0.8 of the way from L_2 to Γ: -2.38 -2.34 -2.25 -2.07 -1.97 -1.34 -1.24 -0.28 1.11 1.32 1.67 1.83 1.89 1.98 2.17 2.29
0.9 of the way from L_2 to Γ: -2.31 -2.27 -2.06 -1.90 -1.79 -1.22 -1.10 -0.07 0.98 1.20 1.66 1.78 1.94 1.99 2.11 2.15
0.1 of the way from Γ to V_2: -2.29 -2.25 -2.06 -1.90 -1.78 -1.22 -1.10 -0.07 0.98 1.19 1.66 1.78 1.94 1.98 2.10 2.15
0.2 of the way from Γ to V_2: -2.32 -2.30 -2.22 -2.08 -1.94 -1.34 -1.21 -0.28 1.10 1.32 1.67 1.82 1.88 1.96 2.16 2.29
0.3 of the way from Γ to V_2: -2.52 -2.38 -2.31 -2.21 -2.00 -1.62 -1.24 -0.56 1.23 1.44 1.61 1.83 1.84 1.97 2.11 2.38
0.4 of the way from Γ to V_2: -2.63 -2.42 -2.37 -2.26 -2.10 -1.82 -1.31 -0.88 1.33 1.50 1.59 1.81 1.85 1.99 2.04 2.42
0.5 of the way from Γ to V_2: -2.76 -2.49 -2.39 -2.33 -2.19 -1.92 -1.40 -1.20 1.40 1.52 1.59 1.80 1.89 1.99 2.04 2.48
0.6 of the way from Γ to V_2: -2.84 -2.60 -2.43 -2.37 -2.21 -1.99 -1.49 -1.46 1.39 1.53 1.59 1.80 1.89 2.01 2.14 2.53
0.7 of the way from Γ to V_2: -2.92 -2.74 -2.58 -2.34 -2.18 -2.04 -1.69 -1.53 1.35 1.56 1.58 1.81 1.88 2.09 2.28 2.59
0.8 of the way from Γ to V_2: -3.02 -2.90 -2.72 -2.33 -2.12 -2.07 -1.83 -1.55 1.31 1.54 1.58 1.82 1.87 2.17 2.41 2.60
0.9 of the way from Γ to V_2: -3.12 -3.01 -2.82 -2.35 -2.09 -2.06 -1.91 -1.56 1.29 1.52 1.59 1.82 1.88 2.22 2.48 2.57
The density of states per eV and atom, smeared by 0.1 eV, against the energy in eV from the valence top. An orbital's share counts only what lies in the atoms' spheres. Energies with no states are left out. Columns: total, O p, Si p, S p, Mn d, up, down.
-8.0: 0.16 0.01 0.01 0.02 0.00 0.07 0.09
-7.8: 0.18 0.03 0.02 0.02 0.00 0.09 0.08
-7.6: 0.20 0.02 0.02 0.02 0.00 0.09 0.11
-7.4: 0.01 0.00 0.00 0.00 0.00 0.01 0.01
-7.2: 0.07 0.00 0.01 0.01 0.00 0.05 0.03
-7.0: 0.30 0.03 0.03 0.04 0.00 0.18 0.12
-6.8: 0.43 0.08 0.03 0.04 0.01 0.24 0.19
-6.6: 0.49 0.09 0.04 0.05 0.01 0.24 0.25
-6.4: 0.37 0.05 0.03 0.05 0.01 0.20 0.17
-6.2: 0.45 0.04 0.03 0.07 0.02 0.27 0.18
-6.0: 0.54 0.05 0.03 0.09 0.02 0.28 0.26
-5.8: 0.55 0.05 0.03 0.09 0.02 0.26 0.29
-5.6: 0.59 0.07 0.03 0.09 0.04 0.36 0.23
-5.4: 0.63 0.03 0.04 0.10 0.05 0.38 0.25
-5.2: 0.71 0.03 0.04 0.12 0.06 0.36 0.35
-5.0: 0.61 0.03 0.03 0.11 0.05 0.28 0.33
-4.8: 0.73 0.04 0.03 0.12 0.09 0.42 0.30
-4.6: 0.82 0.04 0.02 0.13 0.16 0.52 0.30
-4.4: 0.80 0.05 0.02 0.12 0.17 0.52 0.28
-4.2: 0.66 0.03 0.03 0.11 0.14 0.40 0.26
-4.0: 0.79 0.03 0.03 0.13 0.16 0.50 0.29
-3.8: 0.76 0.03 0.02 0.14 0.13 0.40 0.36
-3.6: 0.88 0.03 0.02 0.15 0.22 0.50 0.38
-3.4: 0.92 0.04 0.02 0.14 0.28 0.54 0.38
-3.2: 0.86 0.02 0.01 0.14 0.25 0.50 0.37
-3.0: 0.90 0.02 0.01 0.16 0.23 0.51 0.39
-2.8: 0.81 0.01 0.01 0.16 0.17 0.44 0.37
-2.6: 0.76 0.01 0.01 0.17 0.12 0.36 0.40
-2.4: 0.74 0.01 0.00 0.17 0.09 0.32 0.42
-2.2: 0.70 0.01 0.00 0.17 0.08 0.36 0.35
-2.0: 0.72 0.01 0.00 0.19 0.06 0.41 0.31
-1.8: 0.45 0.00 0.00 0.11 0.05 0.27 0.18
-1.6: 0.47 0.00 0.00 0.12 0.05 0.22 0.25
-1.4: 0.41 0.00 0.00 0.10 0.06 0.20 0.22
-1.2: 0.20 0.00 0.00 0.05 0.04 0.12 0.08
-1.0: 0.24 0.00 0.00 0.06 0.05 0.20 0.04
-0.8: 0.19 0.00 0.00 0.04 0.06 0.19 0.00
-0.6: 0.23 0.00 0.00 0.05 0.05 0.17 0.06
-0.4: 0.16 0.00 0.00 0.04 0.03 0.13 0.04
-0.2: 0.11 0.00 0.00 0.03 0.02 0.10 0.01
0.0: 0.08 0.00 0.00 0.02 0.02 0.04 0.04
0.2: 0.08 0.00 0.00 0.01 0.03 0.07 0.00
0.4: 0.18 0.00 0.00 0.04 0.06 0.18 0.00
0.6: 0.16 0.00 0.00 0.03 0.06 0.16 0.00
0.8: 0.11 0.00 0.00 0.02 0.03 0.10 0.01
1.0: 0.12 0.00 0.00 0.02 0.05 0.06 0.06
1.2: 0.22 0.00 0.00 0.01 0.13 0.02 0.20
1.4: 0.25 0.00 0.00 0.01 0.16 0.02 0.24
1.6: 0.46 0.00 0.00 0.02 0.27 0.03 0.42
1.8: 0.54 0.00 0.01 0.02 0.31 0.04 0.50
2.0: 0.57 0.00 0.01 0.02 0.32 0.06 0.51
2.2: 0.45 0.00 0.01 0.02 0.24 0.05 0.40
2.4: 0.37 0.00 0.01 0.02 0.17 0.05 0.32
2.6: 0.44 0.00 0.01 0.03 0.22 0.06 0.38
2.8: 0.52 0.00 0.02 0.04 0.20 0.16 0.36
3.0: 0.46 0.00 0.02 0.04 0.10 0.23 0.23
3.2: 0.51 0.00 0.03 0.05 0.05 0.27 0.24
3.4: 0.55 0.00 0.04 0.06 0.04 0.24 0.30
3.6: 0.55 0.00 0.04 0.06 0.03 0.32 0.23
3.8: 0.51 0.00 0.03 0.06 0.03 0.23 0.28
4.0: 0.48 0.00 0.03 0.06 0.04 0.18 0.30
4.2: 0.44 0.00 0.03 0.05 0.02 0.22 0.22
4.4: 0.49 0.01 0.05 0.05 0.02 0.26 0.23
4.6: 0.52 0.01 0.05 0.05 0.02 0.25 0.26
4.8: 0.57 0.01 0.06 0.05 0.02 0.26 0.31
5.0: 0.42 0.01 0.05 0.03 0.01 0.23 0.19
5.2: 0.49 0.01 0.06 0.04 0.01 0.24 0.26
5.4: 0.43 0.01 0.04 0.03 0.01 0.22 0.21
5.6: 0.41 0.00 0.04 0.03 0.01 0.26 0.15
5.8: 0.48 0.01 0.05 0.04 0.01 0.27 0.21
6.0: 0.47 0.01 0.03 0.04 0.01 0.27 0.20
6.2: 0.54 0.01 0.03 0.04 0.01 0.27 0.27
6.4: 0.55 0.01 0.03 0.04 0.01 0.30 0.24
6.6: 0.50 0.00 0.03 0.03 0.01 0.23 0.26
6.8: 0.52 0.00 0.02 0.03 0.01 0.25 0.27
7.0: 0.67 0.01 0.03 0.04 0.02 0.34 0.33
7.2: 0.66 0.01 0.03 0.04 0.02 0.35 0.31
7.4: 0.69 0.01 0.03 0.04 0.02 0.34 0.35
7.6: 0.71 0.01 0.03 0.04 0.02 0.37 0.34
7.8: 0.62 0.01 0.02 0.03 0.01 0.31 0.32
8.0: 0.71 0.01 0.02 0.04 0.02 0.35 0.37
8.2: 0.67 0.01 0.02 0.04 0.02 0.33 0.34
8.4: 0.64 0.01 0.02 0.04 0.02 0.31 0.34
8.6: 0.71 0.01 0.02 0.04 0.02 0.35 0.36

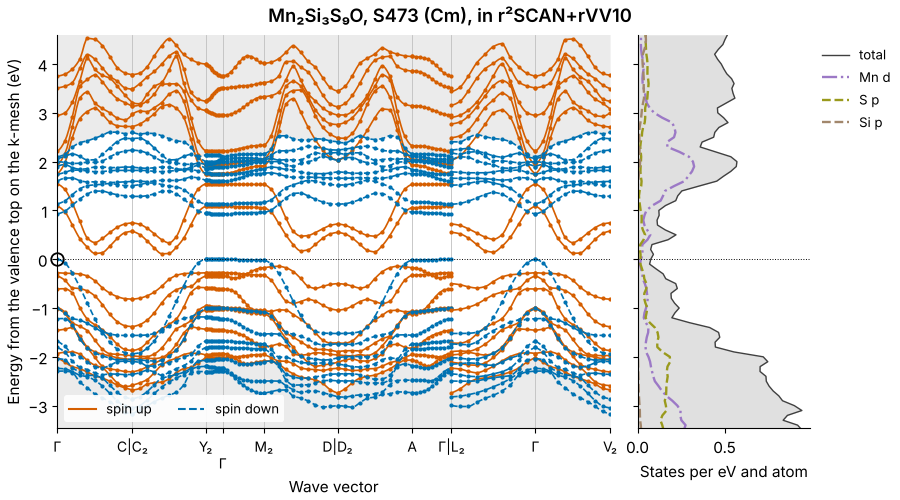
Bands and density of states of S473, in its cell of 15 atoms. The gap is 0.10 eV and indirect. The valence top lies at Γ with most weight on S p, and the conduction bottom at k = (0.29, 0.00, 0.50) in the calculated cell's axes with most on Mn d. Dots are calculated levels and lines join them in order of energy; only 16 bands round the valence top were kept for each spin, and any others lie in the grey areas. A ring marks the valence top.
